# The electronic structure of Lu3B8Sb5O24, state by state

The nominal charges in Lu3B8Sb5O24 are Lu +3, B +3, Sb +3 and O -2. A search with a learned interatomic potential found its low states, of which a few were chosen to stand for the rest. The states were relaxed in DFT (VASP 6.6.1, r²SCAN+rVV10, PAW, a cutoff of 600 eV, no spin-orbit coupling and no U), keeping their symmetry. They were picked by the potential's energies, as the lowest states of the close polymorphs and of some unlike ones, with samples of the orderings, so some low states are left out. The relaxations used a coarser k-mesh than the final energies and bands. A structure is given by its space group, its conventional cell in Å and degrees, and one atom of each site, with its Wyckoff position and fractional coordinates. Wave vectors and meshes refer to the primitive cell that was calculated, which isn't always the one printed. An atom's neighbours are those within 1.2 times the distance of its nearest, with each distance scaled by the two atoms' covalent radii, and any within the sum of those radii.

F1-1, one ordering of polymorph F1, has 40 atoms in the cell that was calculated.
Its relaxation, from the learned potential's structure, with the volume in Å³/atom, the pressure in GPa, the largest force in eV/Å and the energy in meV/atom above the last step's:
11.043 -0.50 0.032 -0.04
10.824 +1.50 0.087 +1.27
11.027 +0.16 0.054 -0.04
11.049 -0.02 0.023 -0.05
11.107 -0.55 0.026 +0.03
11.080 -0.22 0.010 -0.05
11.080 -0.60 0.035 -0.65
10.860 +1.30 0.183 +0.29
11.020 -0.12 0.126 -0.61
10.995 +0.46 0.090 -0.60
11.038 +0.04 0.067 -0.66
11.047 +0.06 0.036 -0.67
11.089 -0.39 0.016 -0.63
11.047 -0.11 0.036 -0.06
10.827 +1.57 0.266 +1.48
11.030 -1.22 0.074 -0.05
10.851 +1.84 1.079 +4.16
10.997 +0.83 0.114 +0.11
11.014 +0.23 0.071 -0.02
11.019 +1.61 0.033 -0.04
11.134 -1.05 0.816 +2.52
11.048 -0.26 0.122 0.00
The relaxation didn't finish. Its last structure:
P1; a 6.303, b 6.397, c 11.116, α 84.3, β 89.7, γ 82.2
Lu 0.246 0.804 0.141
Lu 0.030 0.142 0.886
Lu 0.767 0.281 0.154
B 0.523 0.135 0.947
B 0.704 0.811 0.085
B 0.376 0.805 0.595
B 0.223 0.784 0.390
B 0.020 0.646 0.958
B 0.232 0.307 0.074
B 0.058 0.127 0.626
B 0.910 0.131 0.408
Sb 0.493 0.698 0.867
Sb 0.605 0.127 0.652
Sb 0.707 0.804 0.350
Sb 0.022 0.601 0.679
Sb 0.296 0.305 0.348
O 0.201 0.788 0.933
O 0.615 0.621 0.132
O 0.260 0.017 0.593
O 0.691 0.118 0.368
O 0.499 0.024 0.825
O 0.806 0.903 0.183
O 0.322 0.674 0.711
O 0.325 0.685 0.501
O 0.182 0.622 0.311
O 0.010 0.905 0.412
O 0.510 0.956 0.039
O 0.845 0.803 0.981
O 0.713 0.229 0.955
O 0.096 0.136 0.087
O 0.115 0.290 0.700
O 0.361 0.921 0.316
O 0.984 0.529 0.858
O 0.388 0.299 0.173
O 0.920 0.004 0.716
O 0.995 0.268 0.311
O 0.918 0.213 0.525
O 0.602 0.837 0.604
O 0.083 0.511 0.071
O 0.333 0.291 0.953
Lu has 7 O at 2.16–2.57 Å; B has 4 O at 1.42–1.61 Å; Sb has 3 or 4 O at 1.98–2.23 Å.
By those neighbours, the Lu polyhedra share corners and edges with one another and form chains; the B polyhedra share corners with one another and form isolated groups and chains; the Sb polyhedra share corners with one another and form isolated groups. All the bonds between cations and anions together form a three-dimensional network.

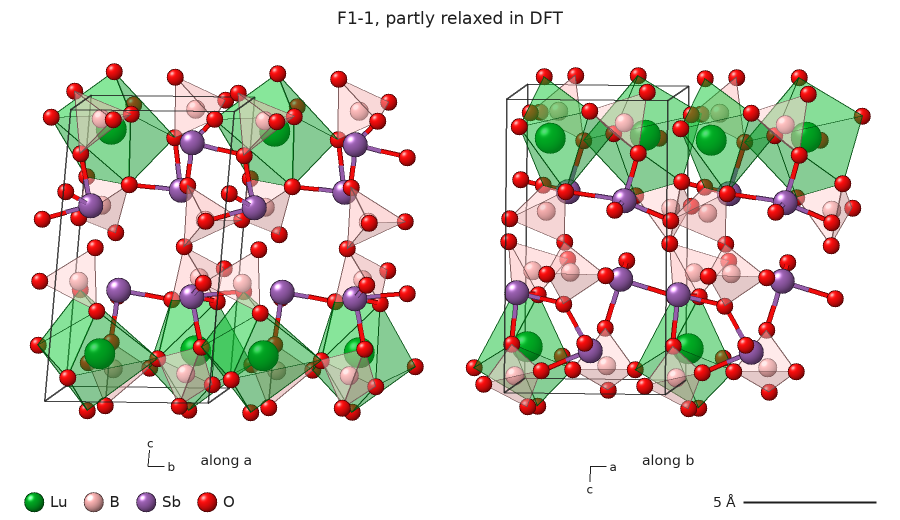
F1-1, partly relaxed in DFT, seen along a (left) and along b (right), with its conventional cell outlined. Polyhedra are drawn round Lu and B.

Volume 11.05 Å³/atom. Energy 0.0 meV/atom above DFT's lowest, where the learned potential had 0.0 above its own lowest of these.
On the final k-mesh, 4×4×2, the largest force is 0.034 eV/Å.
The gap is 2.92 eV, and the smallest direct one 2.96 eV.
The valence top lies at k = (0.500, 0.000, 0.000) in the calculated cell's axes, and is 67% O p, 16% Sb s and 12% Sb p. Its inverse masses along x, y and z are 0.38, 0.18 and 0.16 per electron mass.
The conduction bottom lies at k = (0.500, 0.500, 0.000) in the calculated cell's axes, and is 52% Sb p, 25% O p, 7% O s, 6% Sb d and 4% Sb s. Its inverse masses along x, y and z are 1.31, 1.07 and 0.58 per electron mass.
The relaxation and the bands in r²SCAN+rVV10 took 6853 s on 16 CPU cores (AMD EPYC), not counting earlier runs of it.
In our DFT code, on that code's own k-mesh, r²SCAN without rVV10 gives a gap of 3.19 eV and the hybrid with 24.8% exact exchange 4.91 eV. That share is 1/ε∞, with ε∞ = 4.03 from r²SCAN's linear response for this state. Adding the shift gives 4.64 eV.
The density of states per eV and atom, smeared by 0.1 eV, against the energy in eV from the valence top. An orbital's share counts only what lies in the atoms' spheres. Energies with no states are left out. Columns: total, O p, Sb p, Lu d, Lu f.
-8.0: 0.19 0.09 0.00 0.00 0.00
-7.8: 0.23 0.11 0.00 0.00 0.00
-7.6: 0.20 0.10 0.00 0.00 0.00
-7.4: 0.16 0.08 0.00 0.00 0.00
-7.2: 0.22 0.11 0.00 0.00 0.00
-7.0: 0.30 0.16 0.01 0.00 0.00
-6.8: 0.26 0.14 0.01 0.00 0.00
-6.6: 0.34 0.17 0.01 0.00 0.00
-6.4: 0.36 0.18 0.01 0.00 0.00
-6.2: 0.37 0.19 0.01 0.00 0.00
-6.0: 0.36 0.19 0.01 0.00 0.00
-5.8: 0.39 0.21 0.01 0.00 0.00
-5.6: 0.43 0.23 0.02 0.00 0.00
-5.4: 0.39 0.21 0.01 0.00 0.00
-5.2: 0.34 0.18 0.01 0.00 0.00
-5.0: 0.33 0.18 0.01 0.00 0.00
-4.8: 0.41 0.22 0.02 0.01 0.01
-4.6: 0.43 0.24 0.02 0.01 0.01
-4.4: 0.42 0.24 0.02 0.01 0.01
-4.2: 0.46 0.26 0.02 0.01 0.01
-4.0: 0.52 0.30 0.02 0.01 0.02
-3.8: 0.52 0.30 0.02 0.01 0.02
-3.6: 0.51 0.29 0.02 0.01 0.03
-3.4: 0.57 0.32 0.02 0.01 0.06
-3.2: 0.66 0.33 0.02 0.01 0.15
-3.0: 1.10 0.38 0.02 0.01 0.53
-2.8: 2.40 0.36 0.02 0.01 1.85
-2.6: 2.18 0.34 0.02 0.01 1.66
-2.4: 1.02 0.38 0.02 0.01 0.45
-2.2: 0.80 0.43 0.01 0.01 0.18
-2.0: 0.71 0.43 0.01 0.01 0.08
-1.8: 0.75 0.49 0.01 0.01 0.06
-1.6: 0.78 0.53 0.01 0.01 0.05
-1.4: 0.73 0.51 0.01 0.01 0.04
-1.2: 0.66 0.46 0.01 0.01 0.02
-1.0: 0.54 0.38 0.01 0.01 0.01
-0.8: 0.52 0.36 0.01 0.01 0.01
-0.6: 0.38 0.24 0.02 0.00 0.01
-0.4: 0.31 0.18 0.03 0.00 0.00
-0.2: 0.16 0.09 0.02 0.00 0.00
0.0: 0.16 0.08 0.02 0.00 0.00
0.2: 0.01 0.00 0.00 0.00 0.00
3.0: 0.02 0.00 0.01 0.00 0.00
3.2: 0.06 0.01 0.02 0.00 0.00
3.4: 0.07 0.01 0.02 0.00 0.00
3.6: 0.06 0.01 0.02 0.00 0.00
3.8: 0.11 0.02 0.03 0.00 0.00
4.0: 0.13 0.02 0.04 0.00 0.00
4.2: 0.10 0.01 0.03 0.00 0.00
4.4: 0.11 0.02 0.03 0.00 0.00
4.6: 0.19 0.03 0.06 0.00 0.00
4.8: 0.22 0.04 0.07 0.01 0.00
5.0: 0.25 0.04 0.08 0.01 0.00
5.2: 0.23 0.04 0.07 0.02 0.00
5.4: 0.25 0.04 0.07 0.02 0.00
5.6: 0.26 0.04 0.08 0.03 0.00
5.8: 0.21 0.03 0.06 0.03 0.00
6.0: 0.23 0.03 0.05 0.06 0.00
6.2: 0.32 0.04 0.07 0.08 0.00
6.4: 0.33 0.04 0.07 0.09 0.00
6.6: 0.35 0.04 0.06 0.11 0.00
6.8: 0.40 0.05 0.06 0.15 0.00
7.0: 0.42 0.05 0.05 0.17 0.00
7.2: 0.33 0.04 0.04 0.13 0.00
7.4: 0.26 0.03 0.04 0.10 0.00
7.6: 0.39 0.05 0.06 0.14 0.00
7.8: 0.36 0.04 0.04 0.15 0.00
8.0: 0.23 0.02 0.01 0.11 0.00
8.2: 0.27 0.03 0.01 0.15 0.00
8.4: 0.26 0.03 0.01 0.14 0.00
8.6: 0.15 0.02 0.00 0.08 0.00
8.8: 0.30 0.03 0.01 0.16 0.00
9.0: 0.24 0.03 0.01 0.13 0.00
9.2: 0.13 0.02 0.00 0.08 0.00
9.4: 0.09 0.01 0.00 0.04 0.00
9.6: 0.22 0.02 0.01 0.09 0.00
9.8: 0.27 0.03 0.01 0.06 0.00
10.0: 0.25 0.03 0.01 0.03 0.00
10.2: 0.32 0.03 0.02 0.03 0.00
10.4: 0.27 0.03 0.02 0.02 0.00
10.6: 0.30 0.03 0.02 0.02 0.00
10.8: 0.34 0.04 0.02 0.03 0.00
11.0: 0.32 0.04 0.01 0.02 0.00
11.2: 0.35 0.04 0.02 0.02 0.00
11.4: 0.34 0.04 0.01 0.02 0.00
11.6: 0.33 0.04 0.01 0.02 0.00

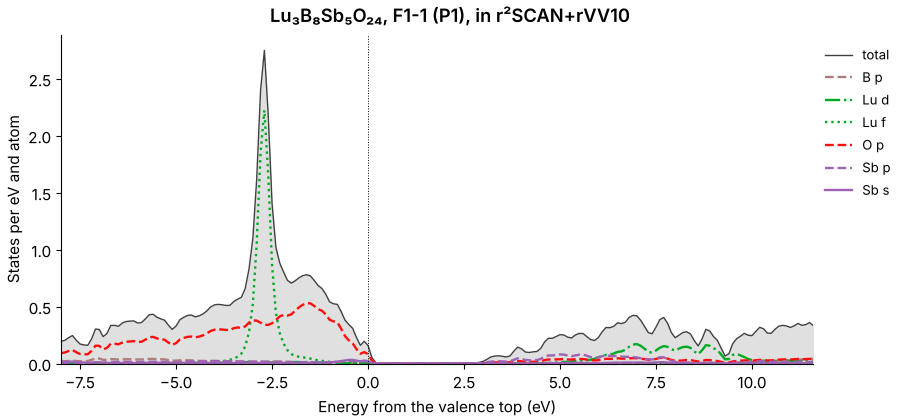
Density of states of F1-1, smeared by 0.1 eV. The gap on the k-mesh is 2.92 eV. The valence top has most weight on O p, and the conduction bottom on Sb p. No bands along a path were calculated for this cell of 40 atoms.

F1-SQS, a special quasirandom structure of polymorph F1, has 40 atoms in the cell that was calculated.
Relaxed:
P1; a 6.303, b 6.596, c 11.275, α 84.7, β 86.5, γ 80.6
Lu 0.616 0.097 0.608
Lu 0.699 0.805 0.349
Lu 0.013 0.642 0.672
B 0.547 0.129 0.934
B 0.722 0.831 0.092
B 0.379 0.793 0.592
B 0.173 0.777 0.402
B 0.040 0.624 0.967
B 0.256 0.306 0.077
B 0.059 0.124 0.616
B 0.881 0.132 0.413
Sb 0.504 0.721 0.856
Sb 0.285 0.816 0.146
Sb 0.061 0.193 0.863
Sb 0.814 0.265 0.140
Sb 0.252 0.326 0.347
O 0.230 0.746 0.947
O 0.625 0.681 0.174
O 0.284 0.023 0.584
O 0.654 0.130 0.407
O 0.513 0.037 0.818
O 0.807 0.955 0.177
O 0.331 0.700 0.712
O 0.262 0.680 0.517
O 0.086 0.618 0.340
O 0.974 0.913 0.428
O 0.527 0.956 0.033
O 0.856 0.770 0.992
O 0.751 0.206 0.933
O 0.131 0.128 0.092
O 0.070 0.301 0.685
O 0.337 0.873 0.332
O 0.014 0.518 0.860
O 0.377 0.309 0.182
O 0.932 0.977 0.682
O 0.970 0.244 0.307
O 0.920 0.231 0.519
O 0.613 0.780 0.567
O 0.080 0.479 0.071
O 0.378 0.297 0.962
Lu has 5 to 7 O at 2.18–2.55 Å; B has 4 O at 1.41–1.54 Å; Sb has 3 or 5 O at 1.94–2.46 Å (uncounted ones from 2.56).
By those neighbours, the Lu polyhedra share corners and edges with one another and form isolated groups; the B polyhedra share corners with one another and form isolated groups and chains; the Sb polyhedra share corners with one another and form isolated groups. All the bonds between cations and anions together form a three-dimensional network.
Volume 11.50 Å³/atom. Energy +113.8 meV/atom above DFT's lowest, where the learned potential had +114.1 above its own lowest of these.
On the final k-mesh, 4×4×2, the largest force is 0.047 eV/Å.
The gap is 2.97 eV, and the smallest direct one 3.03 eV.
The valence top lies at k = (0.000, 0.500, 0.500) in the calculated cell's axes, and is 66% O p, 20% Sb s and 8% Sb p. Its inverse masses along x, y and z are 0.10, 0.15 and 0.19 per electron mass.
The conduction bottom lies at k = (0.000, 0.000, 0.500) in the calculated cell's axes, and is 27% Sb p, 24% O p, 17% Lu d, 10% Lu s and 8% O s. Its inverse masses along x, y and z are 1.02, 0.34 and 0.09 per electron mass.
The relaxation and the bands in r²SCAN+rVV10 took 4380 s on 16 CPU cores (AMD EPYC).
In our DFT code, on that code's own k-mesh, r²SCAN without rVV10 gives a gap of 3.07 eV and the hybrid with 24.8% exact exchange 4.76 eV. That share is 1/ε∞, with ε∞ = 4.03 from r²SCAN's linear response for F1-1. Adding the shift gives 4.66 eV.

F2-1, one ordering of polymorph F2, has 40 atoms in the cell that was calculated.
Its relaxation, from the learned potential's structure, with the volume in Å³/atom, the pressure in GPa, the largest force in eV/Å and the energy in meV/atom above the last step's:
10.483 +2.22 0.576 +1.42
10.556 +0.03 0.077 +0.07
10.568 -0.38 0.496 +0.82
10.574 -0.06 0.068 +0.07
10.560 +0.20 0.026 0.00
10.577 -0.10 0.011 0.00
Relaxed:
P1; a 6.433, b 6.540, c 10.202, α 89.3, β 88.4, γ 80.4
Lu 0.222 0.998 0.140
Lu 0.006 0.293 0.862
Lu 0.717 0.493 0.144
B 0.495 0.297 0.937
B 0.678 0.989 0.075
B 0.521 0.739 0.570
B 0.268 0.982 0.422
B 0.996 0.813 0.935
B 0.190 0.497 0.066
B 0.025 0.236 0.576
B 0.772 0.481 0.423
Sb 0.487 0.824 0.843
Sb 0.567 0.205 0.630
Sb 0.805 0.938 0.357
Sb 0.053 0.694 0.639
Sb 0.304 0.440 0.358
O 0.167 0.952 0.906
O 0.573 0.816 0.118
O 0.607 0.893 0.650
O 0.619 0.397 0.344
O 0.471 0.165 0.816
O 0.819 0.049 0.175
O 0.366 0.675 0.674
O 0.345 0.132 0.325
O 0.437 0.810 0.447
O 0.193 0.065 0.548
O 0.495 0.154 0.049
O 0.803 0.960 0.951
O 0.682 0.394 0.933
O 0.057 0.333 0.090
O 0.115 0.386 0.657
O 0.119 0.896 0.338
O 0.976 0.670 0.828
O 0.340 0.510 0.170
O 0.871 0.167 0.677
O 0.855 0.627 0.326
O 0.937 0.310 0.453
O 0.692 0.569 0.549
O 0.051 0.702 0.058
O 0.301 0.448 0.940
Lu has 6 to 8 O at 2.18–2.58 Å; B has 4 O at 1.42–1.56 Å; Sb has 3 or 4 O at 1.98–2.22 Å.
By those neighbours, the Lu polyhedra share corners and edges with one another and form chains; the B polyhedra share corners with one another and form chains; the Sb polyhedra share corners and edges with one another and form isolated groups. All the bonds between cations and anions together form a three-dimensional network.

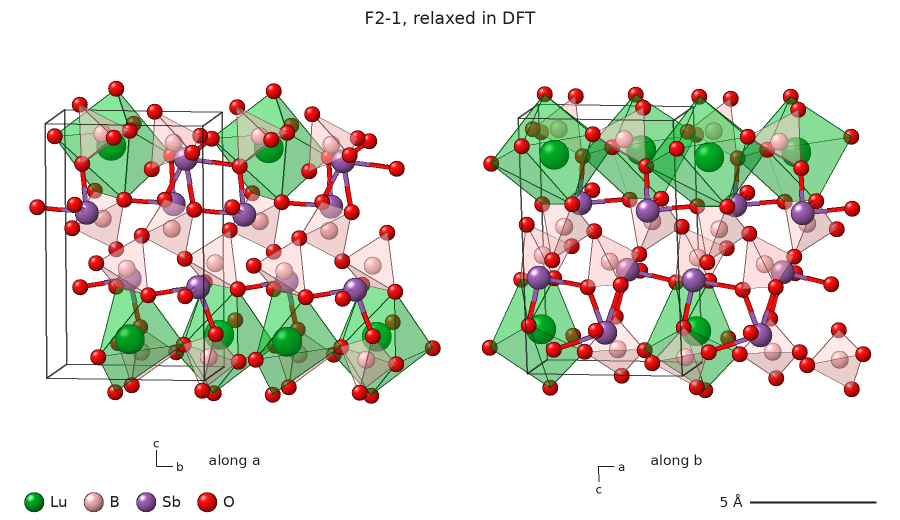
F2-1, relaxed in DFT, seen along a (left) and along b (right), with its conventional cell outlined. Polyhedra are drawn round Lu and B.

Volume 10.58 Å³/atom. Energy +4.6 meV/atom above DFT's lowest, where the learned potential had +4.5 above its own lowest of these.
On the final k-mesh, 4×4×3, the largest force is 0.014 eV/Å.
The gap is 3.26 eV, and direct.
The valence top lies at k = (0.500, 0.500, 0.000) in the calculated cell's axes, and is 70% O p, 16% Sb s and 12% Sb p. Its inverse masses along x, y and z are 0.99, 0.76 and 0.45 per electron mass.
The conduction bottom lies at k = (0.500, 0.500, 0.000) in the calculated cell's axes, and is 53% Sb p, 23% O p, 8% O s, 5% Sb s and 4% Sb d. Its inverse masses along x, y and z are 0.47, 0.74 and 0.82 per electron mass.
The relaxation and the bands in r²SCAN+rVV10 took 6714 s on 16 CPU cores (AMD EPYC).
In our DFT code, on that code's own k-mesh, r²SCAN without rVV10 gives a gap of 3.49 eV and the hybrid with 24.8% exact exchange 5.23 eV. That share is 1/ε∞, with ε∞ = 4.03 from r²SCAN's linear response for F1-1, since this one's own ε∞ wasn't calculated. Adding the shift gives 5.00 eV.
The density of states per eV and atom, smeared by 0.1 eV, against the energy in eV from the valence top. An orbital's share counts only what lies in the atoms' spheres. Energies with no states are left out. Columns: total, B p, O p, Sb p, Lu d, Lu f.
-8.0: 0.20 0.02 0.10 0.00 0.00 0.00
-7.8: 0.18 0.02 0.09 0.00 0.00 0.00
-7.6: 0.27 0.03 0.13 0.01 0.00 0.00
-7.4: 0.25 0.03 0.13 0.01 0.00 0.00
-7.2: 0.21 0.03 0.11 0.01 0.00 0.00
-7.0: 0.24 0.03 0.12 0.01 0.00 0.00
-6.8: 0.30 0.03 0.16 0.01 0.00 0.00
-6.6: 0.44 0.05 0.23 0.02 0.00 0.00
-6.4: 0.49 0.05 0.26 0.02 0.00 0.00
-6.2: 0.48 0.05 0.25 0.02 0.00 0.00
-6.0: 0.38 0.04 0.20 0.01 0.00 0.00
-5.8: 0.39 0.04 0.21 0.01 0.00 0.00
-5.6: 0.39 0.04 0.21 0.02 0.00 0.00
-5.4: 0.36 0.03 0.20 0.01 0.00 0.00
-5.2: 0.38 0.03 0.21 0.02 0.00 0.00
-5.0: 0.35 0.03 0.20 0.02 0.00 0.00
-4.8: 0.33 0.02 0.18 0.02 0.00 0.01
-4.6: 0.40 0.02 0.22 0.02 0.01 0.01
-4.4: 0.49 0.02 0.28 0.02 0.01 0.02
-4.2: 0.51 0.02 0.29 0.02 0.01 0.02
-4.0: 0.49 0.02 0.28 0.02 0.01 0.03
-3.8: 0.56 0.02 0.31 0.02 0.01 0.06
-3.6: 0.67 0.01 0.33 0.02 0.01 0.15
-3.4: 1.17 0.02 0.37 0.02 0.01 0.59
-3.2: 2.25 0.02 0.34 0.02 0.01 1.72
-3.0: 1.99 0.02 0.35 0.01 0.01 1.44
-2.8: 1.23 0.02 0.33 0.01 0.01 0.72
-2.6: 0.75 0.02 0.37 0.01 0.01 0.20
-2.4: 0.71 0.02 0.43 0.01 0.01 0.08
-2.2: 0.79 0.02 0.52 0.01 0.01 0.06
-2.0: 0.77 0.01 0.53 0.01 0.01 0.04
-1.8: 0.72 0.01 0.50 0.01 0.01 0.03
-1.6: 0.72 0.01 0.50 0.01 0.01 0.03
-1.4: 0.66 0.01 0.47 0.01 0.01 0.02
-1.2: 0.55 0.00 0.39 0.01 0.01 0.01
-1.0: 0.48 0.00 0.32 0.02 0.01 0.01
-0.8: 0.33 0.00 0.20 0.02 0.00 0.00
-0.6: 0.21 0.00 0.12 0.02 0.00 0.00
-0.4: 0.20 0.00 0.11 0.02 0.00 0.00
-0.2: 0.10 0.00 0.06 0.01 0.00 0.00
0.0: 0.02 0.00 0.01 0.00 0.00 0.00
3.2: 0.02 0.00 0.00 0.01 0.00 0.00
3.4: 0.12 0.00 0.02 0.04 0.00 0.00
3.6: 0.11 0.00 0.02 0.04 0.00 0.00
3.8: 0.12 0.00 0.02 0.04 0.00 0.00
4.0: 0.27 0.00 0.05 0.08 0.01 0.00
4.2: 0.27 0.00 0.05 0.08 0.01 0.00
4.4: 0.12 0.00 0.02 0.04 0.00 0.00
4.6: 0.16 0.00 0.03 0.05 0.01 0.00
4.8: 0.26 0.00 0.05 0.08 0.02 0.00
5.0: 0.27 0.00 0.05 0.09 0.02 0.00
5.2: 0.26 0.00 0.04 0.08 0.04 0.00
5.4: 0.27 0.00 0.04 0.07 0.05 0.00
5.6: 0.24 0.00 0.04 0.07 0.04 0.00
5.8: 0.27 0.00 0.04 0.07 0.05 0.00
6.0: 0.23 0.00 0.04 0.06 0.05 0.00
6.2: 0.26 0.00 0.03 0.04 0.10 0.00
6.4: 0.35 0.00 0.04 0.03 0.17 0.00
6.6: 0.34 0.00 0.03 0.02 0.18 0.00
6.8: 0.23 0.00 0.02 0.02 0.11 0.00
7.0: 0.30 0.01 0.03 0.04 0.12 0.00
7.2: 0.37 0.01 0.04 0.05 0.14 0.00
7.4: 0.42 0.01 0.05 0.06 0.15 0.00
7.6: 0.37 0.01 0.04 0.04 0.16 0.00
7.8: 0.34 0.01 0.04 0.04 0.14 0.00
8.0: 0.31 0.01 0.04 0.03 0.14 0.00
8.2: 0.32 0.01 0.04 0.03 0.15 0.00
8.4: 0.28 0.01 0.04 0.03 0.13 0.00
8.6: 0.27 0.01 0.03 0.02 0.13 0.00
8.8: 0.24 0.01 0.03 0.01 0.10 0.00
9.0: 0.12 0.00 0.02 0.01 0.04 0.00
9.2: 0.17 0.00 0.02 0.01 0.07 0.00
9.4: 0.11 0.00 0.01 0.00 0.04 0.00
9.6: 0.10 0.00 0.01 0.00 0.02 0.00
9.8: 0.12 0.01 0.01 0.01 0.01 0.00
10.0: 0.24 0.01 0.03 0.01 0.03 0.00
10.2: 0.23 0.01 0.03 0.01 0.02 0.00
10.4: 0.28 0.02 0.03 0.01 0.02 0.00
10.6: 0.34 0.03 0.04 0.01 0.03 0.00
10.8: 0.31 0.03 0.03 0.01 0.02 0.00
11.0: 0.37 0.04 0.04 0.01 0.02 0.00
11.2: 0.37 0.04 0.04 0.01 0.02 0.00
11.4: 0.34 0.04 0.04 0.01 0.02 0.00

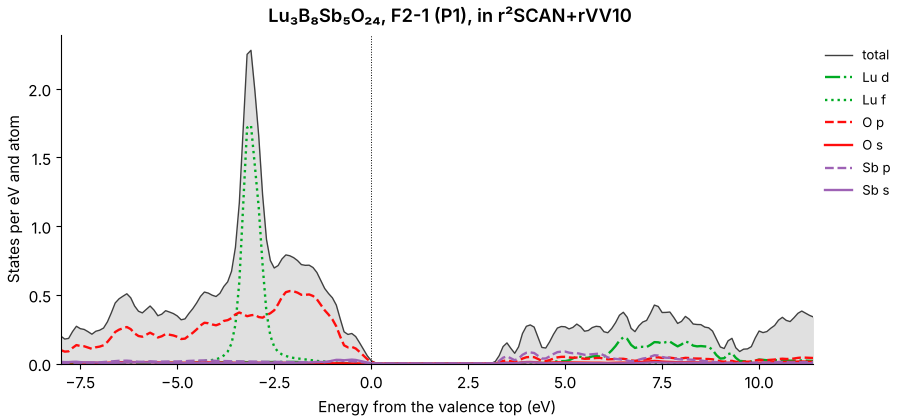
Density of states of F2-1, smeared by 0.1 eV. The gap on the k-mesh is 3.26 eV. The valence top has most weight on O p, and the conduction bottom on Sb p. No bands along a path were calculated for this cell of 40 atoms.

F2-4, an ordering of polymorph F2, has 40 atoms in the cell that was calculated.
Relaxed:
P1; a 6.480, b 6.522, c 10.239, α 89.5, β 89.7, γ 80.7
Lu 0.779 0.519 0.157
Lu 0.244 0.495 0.328
Lu 0.509 0.716 0.856
B 0.278 0.475 0.059
B 0.994 0.712 0.939
B 0.745 0.539 0.428
B 0.995 0.283 0.573
B 0.771 0.983 0.078
B 0.491 0.182 0.920
B 0.259 0.036 0.426
B 0.495 0.787 0.576
Sb 0.026 0.171 0.839
Sb 0.951 0.796 0.629
Sb 0.305 0.942 0.161
Sb 0.720 0.078 0.336
Sb 0.457 0.321 0.638
O 0.805 0.167 0.153
O 0.818 0.598 0.937
O 0.911 0.592 0.348
O 0.394 0.633 0.653
O 0.117 0.428 0.145
O 0.008 0.845 0.818
O 0.628 0.403 0.348
O 0.136 0.355 0.678
O 0.816 0.441 0.555
O 0.100 0.225 0.450
O 0.206 0.587 0.940
O 0.970 0.849 0.054
O 0.402 0.619 0.138
O 0.334 0.056 0.857
O 0.399 0.133 0.330
O 0.925 0.111 0.648
O 0.647 0.875 0.179
O 0.548 0.332 0.820
O 0.199 0.868 0.341
O 0.648 0.842 0.677
O 0.337 0.966 0.550
O 0.591 0.720 0.456
O 0.657 0.012 0.955
O 0.428 0.294 0.035
Lu has 7 O at 2.12–2.51 Å; B has 4 O at 1.41–1.56 Å; Sb has 3 or 4 O at 1.96–2.28 Å.
By those neighbours, the Lu polyhedra share corners and edges with one another and form chains; the B polyhedra share corners with one another and form chains; the Sb polyhedra share corners and edges with one another and form isolated groups. All the bonds between cations and anions together form a three-dimensional network.
Volume 10.68 Å³/atom. Energy +28.5 meV/atom above DFT's lowest, where the learned potential had +30.7 above its own lowest of these.
On the final k-mesh, 4×4×3, the largest force is 0.021 eV/Å.
The gap is 3.25 eV, and direct.
The valence top lies at k = (0.500, 0.500, 0.000) in the calculated cell's axes, and is 73% O p, 14% Sb s and 10% Sb p. Its inverse masses along x, y and z are 0.06, 0.03 and -0.16 per electron mass.
The conduction bottom lies at k = (0.500, 0.500, 0.000) in the calculated cell's axes, and is 54% Sb p, 20% O p, 10% O s, 5% Sb s and 4% Sb d. Its inverse masses along x, y and z are 0.82, 0.97 and 1.27 per electron mass.
The relaxation and the bands in r²SCAN+rVV10 took 6097 s on 16 CPU cores (AMD EPYC), not counting earlier runs of it.
In our DFT code, on that code's own k-mesh, r²SCAN without rVV10 gives a gap of 3.43 eV and the hybrid with 24.8% exact exchange 5.21 eV. That share is 1/ε∞, with ε∞ = 4.03 from r²SCAN's linear response for F1-1, since this one's own ε∞ wasn't calculated. Adding the shift gives 5.03 eV.

F3-1, one ordering of polymorph F3, has 40 atoms in the cell that was calculated.
Its relaxation, from the learned potential's structure, with the volume in Å³/atom, the pressure in GPa, the largest force in eV/Å and the energy in meV/atom above the last step's:
10.951 -0.06 0.015 +0.55
10.734 +1.55 0.150 +1.77
10.946 -0.96 0.014 +0.55
10.820 +0.06 0.450 +2.23
10.913 +0.99 0.074 +0.64
10.933 +0.18 0.024 +0.56
10.936 +1.29 0.014 +0.55
11.064 -0.66 0.515 +2.03
10.976 -0.17 0.092 +0.62
10.946 -0.10 0.044 0.00
10.728 +1.45 0.178 +1.36
10.943 +0.28 0.011 -0.01
10.966 -0.08 0.084 +0.03
10.958 +0.22 0.021 -0.01
11.066 -1.03 0.099 +0.35
10.982 -0.12 0.016 0.00
Relaxed:
P1; a 6.354, b 6.411, c 11.150, α 94.4, β 98.6, γ 100.3
Lu 0.165 0.978 0.873
Lu 0.052 0.713 0.135
Lu 0.690 0.530 0.855
B 0.521 0.744 0.063
B 0.655 0.034 0.934
B 0.595 0.225 0.408
B 0.059 0.858 0.603
B 0.018 0.201 0.069
B 0.191 0.500 0.943
B 0.146 0.866 0.392
B 0.734 0.531 0.595
Sb 0.515 0.204 0.157
Sb 0.593 0.756 0.344
Sb 0.656 0.983 0.681
Sb 0.081 0.276 0.349
Sb 0.172 0.462 0.668
O 0.144 0.029 0.081
O 0.552 0.184 0.867
O 0.644 0.021 0.450
O 0.600 0.649 0.664
O 0.535 0.889 0.184
O 0.775 0.918 0.856
O 0.384 0.182 0.320
O 0.205 0.779 0.699
O 0.594 0.379 0.504
O 0.183 0.943 0.510
O 0.473 0.882 0.967
O 0.787 0.124 0.051
O 0.711 0.654 0.057
O 0.040 0.649 0.926
O 0.250 0.721 0.338
O 0.982 0.024 0.674
O 0.067 0.358 0.179
O 0.313 0.482 0.841
O 0.988 0.933 0.308
O 0.858 0.428 0.695
O 0.888 0.680 0.540
O 0.748 0.287 0.317
O 0.073 0.288 0.955
O 0.331 0.583 0.061
Lu has 7 or 8 O at 2.16–2.59 Å; B has 3 or 4 O at 1.35–1.56 Å; Sb has 3 to 5 O at 1.94–2.41 Å.
By those neighbours, the Lu polyhedra share corners and edges with one another and form chains; the B polyhedra share corners with one another and form isolated groups and chains; the Sb polyhedra share corners with one another and form isolated groups and chains. All the bonds between cations and anions together form a three-dimensional network.

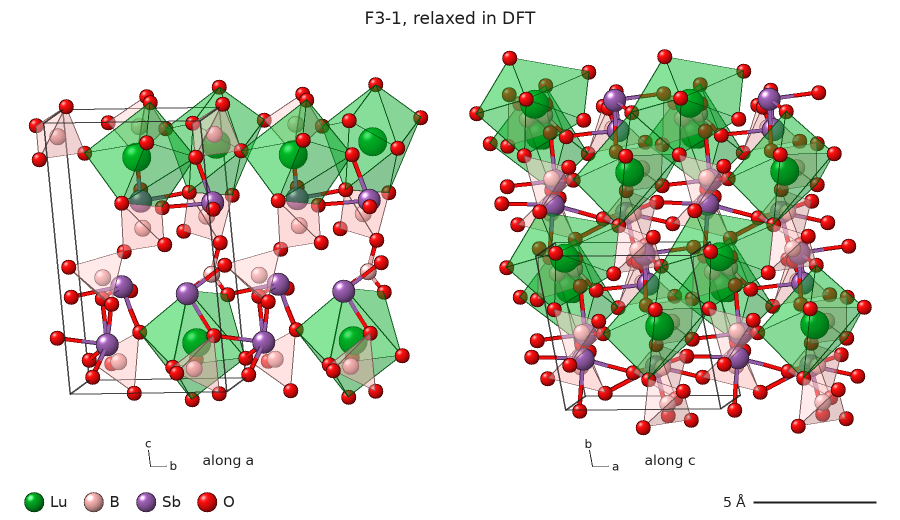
F3-1, relaxed in DFT, seen along a (left) and along c (right), with its conventional cell outlined. Polyhedra are drawn round Lu and B where four to nine neighbours enclose it.

Volume 10.98 Å³/atom. Energy +6.1 meV/atom above DFT's lowest, where the learned potential had +7.3 above its own lowest of these.
On the final k-mesh, 4×4×2, the largest force is 0.015 eV/Å.
The gap is 3.32 eV, and the smallest direct one 3.39 eV.
The valence top lies at k = (0.500, 0.000, 0.000) in the calculated cell's axes, and is 68% O p, 18% Sb s and 9% Sb p. Its inverse masses along x, y and z are -0.34, 0.12 and 0.44 per electron mass.
The conduction bottom lies at k = (0.500, 0.500, 0.000) in the calculated cell's axes, and is 49% Sb p, 24% O p, 10% O s, 4% Lu d and 4% Sb s. Its inverse masses along x, y and z are 0.32, 0.76 and 0.03 per electron mass.
The relaxation and the bands in r²SCAN+rVV10 took 25286 s on 16 CPU cores (AMD EPYC), not counting earlier runs of it.
In our DFT code, on that code's own k-mesh, r²SCAN without rVV10 gives a gap of 3.45 eV and the hybrid with 24.8% exact exchange 5.17 eV. That share is 1/ε∞, with ε∞ = 4.03 from r²SCAN's linear response for F1-1, since this one's own ε∞ wasn't calculated. Adding the shift gives 5.04 eV.
The density of states per eV and atom, smeared by 0.1 eV, against the energy in eV from the valence top. An orbital's share counts only what lies in the atoms' spheres. Energies with no states are left out. Columns: total, O p, Sb p, Lu d, Lu f.
-8.0: 0.20 0.09 0.00 0.00 0.00
-7.8: 0.24 0.12 0.00 0.00 0.00
-7.6: 0.18 0.09 0.00 0.00 0.00
-7.4: 0.20 0.10 0.01 0.00 0.00
-7.2: 0.23 0.12 0.01 0.00 0.00
-7.0: 0.32 0.17 0.01 0.00 0.00
-6.8: 0.33 0.17 0.01 0.00 0.00
-6.6: 0.36 0.19 0.01 0.00 0.00
-6.4: 0.43 0.23 0.02 0.00 0.00
-6.2: 0.46 0.24 0.02 0.01 0.00
-6.0: 0.44 0.23 0.01 0.00 0.00
-5.8: 0.46 0.25 0.02 0.00 0.00
-5.6: 0.42 0.23 0.02 0.01 0.00
-5.4: 0.35 0.19 0.01 0.00 0.00
-5.2: 0.37 0.20 0.01 0.00 0.00
-5.0: 0.36 0.20 0.01 0.01 0.00
-4.8: 0.38 0.21 0.02 0.00 0.01
-4.6: 0.39 0.22 0.02 0.01 0.01
-4.4: 0.44 0.25 0.02 0.01 0.01
-4.2: 0.43 0.25 0.02 0.01 0.01
-4.0: 0.47 0.27 0.02 0.01 0.02
-3.8: 0.50 0.29 0.02 0.01 0.03
-3.6: 0.51 0.28 0.02 0.01 0.05
-3.4: 0.57 0.30 0.02 0.01 0.10
-3.2: 0.99 0.38 0.02 0.01 0.40
-3.0: 2.00 0.40 0.01 0.01 1.40
-2.8: 2.51 0.35 0.01 0.01 1.97
-2.6: 1.33 0.41 0.01 0.01 0.72
-2.4: 0.81 0.41 0.01 0.01 0.21
-2.2: 0.73 0.43 0.01 0.01 0.10
-2.0: 0.72 0.46 0.01 0.01 0.06
-1.8: 0.69 0.46 0.01 0.01 0.05
-1.6: 0.69 0.47 0.01 0.01 0.04
-1.4: 0.74 0.52 0.01 0.01 0.02
-1.2: 0.65 0.46 0.01 0.01 0.02
-1.0: 0.57 0.40 0.01 0.01 0.02
-0.8: 0.31 0.22 0.01 0.00 0.01
-0.6: 0.16 0.09 0.01 0.00 0.00
-0.4: 0.20 0.11 0.01 0.00 0.00
-0.2: 0.25 0.14 0.02 0.00 0.00
0.0: 0.13 0.07 0.01 0.00 0.00
0.2: 0.01 0.00 0.00 0.00 0.00
3.2: 0.01 0.00 0.00 0.00 0.00
3.4: 0.08 0.01 0.02 0.00 0.00
3.6: 0.14 0.02 0.04 0.00 0.00
3.8: 0.12 0.02 0.04 0.00 0.00
4.0: 0.13 0.02 0.04 0.00 0.00
4.2: 0.16 0.03 0.05 0.00 0.00
4.4: 0.17 0.03 0.05 0.00 0.00
4.6: 0.21 0.03 0.07 0.01 0.00
4.8: 0.27 0.04 0.09 0.01 0.00
5.0: 0.21 0.03 0.07 0.01 0.00
5.2: 0.26 0.04 0.08 0.02 0.00
5.4: 0.30 0.04 0.08 0.04 0.00
5.6: 0.35 0.05 0.09 0.06 0.00
5.8: 0.36 0.05 0.08 0.09 0.00
6.0: 0.31 0.04 0.05 0.09 0.00
6.2: 0.26 0.03 0.04 0.07 0.00
6.4: 0.29 0.04 0.05 0.08 0.00
6.6: 0.35 0.04 0.06 0.12 0.00
6.8: 0.33 0.04 0.06 0.11 0.00
7.0: 0.27 0.04 0.04 0.08 0.00
7.2: 0.32 0.04 0.04 0.11 0.00
7.4: 0.35 0.05 0.04 0.13 0.00
7.6: 0.42 0.06 0.04 0.16 0.00
7.8: 0.38 0.05 0.04 0.16 0.00
8.0: 0.37 0.04 0.03 0.16 0.00
8.2: 0.16 0.02 0.01 0.09 0.00
8.4: 0.16 0.02 0.00 0.09 0.00
8.6: 0.13 0.01 0.00 0.07 0.00
8.8: 0.20 0.02 0.01 0.10 0.00
9.0: 0.20 0.02 0.01 0.08 0.00
9.2: 0.26 0.03 0.01 0.12 0.00
9.4: 0.30 0.04 0.01 0.15 0.00
9.6: 0.22 0.03 0.01 0.08 0.00
9.8: 0.22 0.03 0.01 0.04 0.00
10.0: 0.22 0.03 0.01 0.03 0.00
10.2: 0.24 0.03 0.01 0.02 0.00
10.4: 0.33 0.04 0.02 0.03 0.00
10.6: 0.33 0.04 0.02 0.03 0.00
10.8: 0.28 0.03 0.01 0.02 0.00
11.0: 0.32 0.04 0.01 0.02 0.00
11.2: 0.30 0.03 0.01 0.02 0.00
11.4: 0.28 0.03 0.01 0.02 0.00

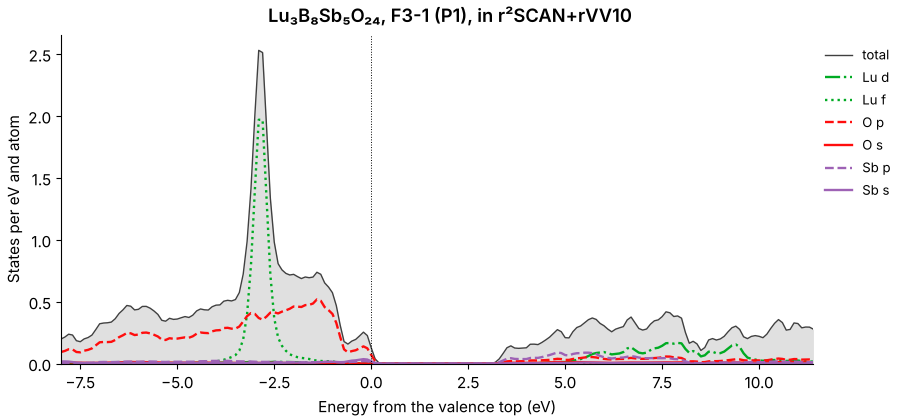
Density of states of F3-1, smeared by 0.1 eV. The gap on the k-mesh is 3.32 eV. The valence top has most weight on O p, and the conduction bottom on Sb p. No bands along a path were calculated for this cell of 40 atoms.

S10, an ordered state, has 40 atoms in the cell that was calculated.
Its relaxation, from the learned potential's structure, with the volume in Å³/atom, the pressure in GPa, the largest force in eV/Å and the energy in meV/atom above the last step's:
11.047 +1.95 0.622 +1.93
11.096 +0.05 0.072 +0.46
11.099 +0.09 0.038 +0.44
11.099 -0.59 0.043 0.00
11.024 +1.16 0.062 +0.21
11.076 +0.41 0.014 +0.01
11.088 +0.17 0.018 0.00
Relaxed:
P1; a 6.464, b 6.522, c 10.690, α 92.0, β 92.5, γ 99.6
Lu 0.028 0.809 0.117
Lu 0.312 0.981 0.856
Lu 0.433 0.278 0.147
B 0.243 0.485 0.939
B 0.956 0.300 0.076
B 0.805 0.455 0.590
B 0.051 0.837 0.380
B 0.811 0.980 0.930
B 0.498 0.786 0.060
B 0.253 0.011 0.582
B 0.496 0.278 0.421
Sb 0.794 0.497 0.839
Sb 0.262 0.424 0.660
Sb 0.895 0.223 0.322
Sb 0.710 0.953 0.641
Sb 0.482 0.707 0.347
O 0.998 0.884 0.913
O 0.796 0.358 0.162
O 0.018 0.450 0.556
O 0.372 0.399 0.340
O 0.107 0.490 0.820
O 0.072 0.165 0.151
O 0.791 0.650 0.670
O 0.178 0.739 0.306
O 0.677 0.431 0.474
O 0.086 0.898 0.500
O 0.097 0.494 0.046
O 0.858 0.205 0.960
O 0.343 0.302 0.943
O 0.372 0.950 0.081
O 0.385 0.880 0.646
O 0.881 0.882 0.307
O 0.662 0.951 0.823
O 0.493 0.643 0.164
O 0.159 0.116 0.689
O 0.571 0.130 0.331
O 0.370 0.184 0.518
O 0.733 0.296 0.686
O 0.717 0.870 0.041
O 0.394 0.676 0.943
Lu has 7 O at 2.15–2.43 Å; B has 3 or 4 O at 1.33–1.53 Å; Sb has 3 or 4 O at 1.93–2.42 Å (uncounted ones from 2.35).
By those neighbours, the Lu polyhedra share edges with one another and form isolated groups; the B polyhedra share corners with one another and form isolated groups and chains; the Sb polyhedra share corners with one another and form isolated groups and chains. All the bonds between cations and anions together form a three-dimensional network.

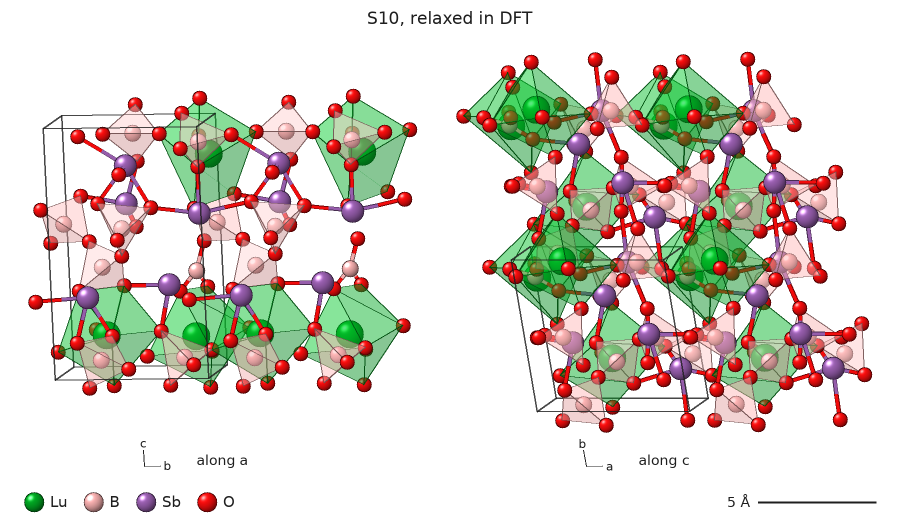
S10, relaxed in DFT, seen along a (left) and along c (right), with its conventional cell outlined. Polyhedra are drawn round Lu and B where four to nine neighbours enclose it.

Volume 11.09 Å³/atom. Energy +8.0 meV/atom above DFT's lowest, where the learned potential had +7.8 above its own lowest of these.
On the final k-mesh, 4×4×2, the largest force is 0.018 eV/Å.
The gap is 3.56 eV, and the smallest direct one 3.61 eV.
The valence top lies at k = (0.000, 0.500, 0.500) in the calculated cell's axes, and is 64% O p, 18% Sb s and 12% Sb p. Its inverse masses along x, y and z are 0.25, 0.95 and -0.01 per electron mass.
The conduction bottom lies at k = (0.500, 0.250, 0.000) in the calculated cell's axes, and is 49% Sb p, 26% O p, 7% O s and 6% Sb d. Its inverse masses along x, y and z are 0.63, 0.15 and 0.24 per electron mass.
The relaxation and the bands in r²SCAN+rVV10 took 12666 s on 16 CPU cores (AMD EPYC).
In our DFT code, on that code's own k-mesh, r²SCAN without rVV10 gives a gap of 3.72 eV and the hybrid with 24.8% exact exchange 5.43 eV. That share is 1/ε∞, with ε∞ = 4.03 from r²SCAN's linear response for F1-1, since this one's own ε∞ wasn't calculated. Adding the shift gives 5.27 eV.
The density of states per eV and atom, smeared by 0.1 eV, against the energy in eV from the valence top. An orbital's share counts only what lies in the atoms' spheres. Energies with no states are left out. Columns: total, B p, O p, Sb p, Lu d, Lu f.
-8.0: 0.17 0.02 0.08 0.00 0.00 0.00
-7.8: 0.16 0.02 0.08 0.00 0.00 0.00
-7.6: 0.20 0.02 0.10 0.00 0.00 0.00
-7.4: 0.19 0.02 0.09 0.00 0.00 0.00
-7.2: 0.16 0.02 0.08 0.00 0.00 0.00
-7.0: 0.34 0.04 0.18 0.01 0.00 0.00
-6.8: 0.27 0.03 0.14 0.01 0.00 0.00
-6.6: 0.34 0.04 0.17 0.01 0.00 0.00
-6.4: 0.38 0.04 0.20 0.01 0.00 0.00
-6.2: 0.46 0.05 0.24 0.02 0.01 0.00
-6.0: 0.42 0.04 0.23 0.01 0.00 0.00
-5.8: 0.51 0.05 0.27 0.02 0.01 0.00
-5.6: 0.40 0.04 0.22 0.02 0.00 0.00
-5.4: 0.38 0.04 0.21 0.02 0.00 0.00
-5.2: 0.44 0.04 0.24 0.02 0.01 0.00
-5.0: 0.37 0.03 0.20 0.02 0.00 0.00
-4.8: 0.37 0.03 0.20 0.02 0.00 0.00
-4.6: 0.37 0.02 0.21 0.02 0.00 0.01
-4.4: 0.40 0.02 0.23 0.02 0.01 0.01
-4.2: 0.48 0.02 0.27 0.02 0.01 0.01
-4.0: 0.47 0.02 0.27 0.02 0.01 0.01
-3.8: 0.47 0.02 0.27 0.02 0.01 0.02
-3.6: 0.47 0.01 0.27 0.02 0.01 0.03
-3.4: 0.58 0.01 0.33 0.02 0.01 0.07
-3.2: 0.78 0.01 0.39 0.02 0.02 0.18
-3.0: 1.20 0.02 0.41 0.02 0.02 0.58
-2.8: 2.15 0.01 0.37 0.01 0.01 1.59
-2.6: 2.23 0.01 0.34 0.01 0.01 1.72
-2.4: 1.06 0.01 0.38 0.01 0.01 0.50
-2.2: 0.77 0.01 0.41 0.01 0.01 0.17
-2.0: 0.75 0.01 0.45 0.01 0.01 0.10
-1.8: 0.79 0.01 0.51 0.01 0.01 0.08
-1.6: 0.79 0.01 0.53 0.01 0.01 0.06
-1.4: 0.78 0.01 0.54 0.01 0.01 0.04
-1.2: 0.59 0.00 0.42 0.01 0.01 0.02
-1.0: 0.41 0.00 0.29 0.01 0.00 0.01
-0.8: 0.38 0.00 0.25 0.01 0.00 0.01
-0.6: 0.36 0.00 0.22 0.02 0.00 0.01
-0.4: 0.33 0.00 0.18 0.03 0.00 0.00
-0.2: 0.22 0.00 0.12 0.02 0.00 0.00
0.0: 0.08 0.00 0.04 0.01 0.00 0.00
3.4: 0.01 0.00 0.00 0.00 0.00 0.00
3.6: 0.11 0.00 0.02 0.03 0.00 0.00
3.8: 0.13 0.00 0.02 0.04 0.00 0.00
4.0: 0.12 0.00 0.02 0.04 0.00 0.00
4.2: 0.20 0.00 0.03 0.06 0.01 0.00
4.4: 0.20 0.00 0.03 0.06 0.01 0.00
4.6: 0.17 0.00 0.03 0.05 0.01 0.00
4.8: 0.22 0.00 0.03 0.07 0.01 0.00
5.0: 0.28 0.01 0.04 0.09 0.02 0.00
5.2: 0.26 0.01 0.04 0.08 0.02 0.00
5.4: 0.27 0.01 0.04 0.08 0.02 0.00
5.6: 0.27 0.01 0.04 0.07 0.03 0.00
5.8: 0.30 0.01 0.04 0.07 0.06 0.00
6.0: 0.28 0.01 0.03 0.05 0.08 0.00
6.2: 0.30 0.01 0.04 0.04 0.11 0.00
6.4: 0.35 0.01 0.04 0.04 0.13 0.00
6.6: 0.40 0.01 0.05 0.04 0.16 0.00
6.8: 0.38 0.01 0.05 0.05 0.14 0.00
7.0: 0.27 0.01 0.04 0.05 0.07 0.00
7.2: 0.25 0.02 0.04 0.04 0.05 0.00
7.4: 0.38 0.02 0.06 0.06 0.10 0.00
7.6: 0.35 0.02 0.05 0.04 0.11 0.00
7.8: 0.33 0.01 0.04 0.04 0.12 0.00
8.0: 0.33 0.01 0.04 0.04 0.13 0.00
8.2: 0.32 0.01 0.03 0.03 0.16 0.00
8.4: 0.17 0.00 0.02 0.01 0.08 0.00
8.6: 0.14 0.00 0.02 0.01 0.06 0.00
8.8: 0.10 0.00 0.01 0.01 0.04 0.00
9.0: 0.19 0.01 0.02 0.01 0.06 0.00
9.2: 0.24 0.01 0.02 0.01 0.08 0.00
9.4: 0.32 0.01 0.03 0.01 0.13 0.00
9.6: 0.38 0.01 0.04 0.01 0.19 0.00
9.8: 0.21 0.01 0.02 0.01 0.10 0.00
10.0: 0.15 0.01 0.02 0.01 0.03 0.00
10.2: 0.27 0.01 0.03 0.01 0.04 0.00
10.4: 0.27 0.02 0.03 0.01 0.03 0.00
10.6: 0.27 0.02 0.03 0.01 0.03 0.00
10.8: 0.32 0.02 0.04 0.01 0.03 0.00
11.0: 0.34 0.03 0.04 0.01 0.03 0.00
11.2: 0.34 0.03 0.04 0.01 0.03 0.00
11.4: 0.32 0.03 0.04 0.01 0.02 0.00

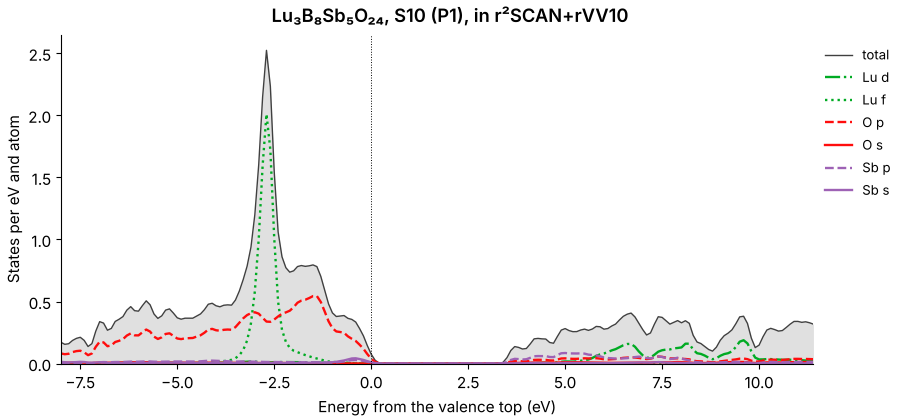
Density of states of S10, smeared by 0.1 eV. The gap on the k-mesh is 3.56 eV. The valence top has most weight on O p, and the conduction bottom on Sb p. No bands along a path were calculated for this cell of 40 atoms.

S107, an ordered state, has 40 atoms in the cell that was calculated.
Relaxed:
P1; a 8.215, b 8.229, c 8.237, α 72.6, β 69.7, γ 70.8
Lu 0.708 0.430 0.441
Lu 0.716 0.437 0.931
Lu 0.227 0.206 0.700
B 0.956 0.062 0.071
B 0.964 0.566 0.071
B 0.450 0.295 0.830
B 0.443 0.837 0.820
B 0.962 0.555 0.546
B 0.966 0.063 0.569
B 0.451 0.821 0.325
B 0.474 0.299 0.296
Sb 0.191 0.204 0.209
Sb 0.193 0.699 0.201
Sb 0.676 0.955 0.963
Sb 0.205 0.719 0.693
Sb 0.709 0.954 0.450
O 0.961 0.699 0.399
O 0.277 0.285 0.931
O 0.115 0.957 0.104
O 0.832 0.125 0.478
O 0.068 0.682 0.036
O 0.968 0.428 0.220
O 0.459 0.955 0.172
O 0.806 0.501 0.629
O 0.594 0.228 0.905
O 0.338 0.353 0.214
O 0.513 0.973 0.814
O 0.494 0.669 0.898
O 0.960 0.197 0.927
O 0.280 0.823 0.430
O 0.115 0.480 0.595
O 0.864 0.589 0.964
O 0.067 0.170 0.549
O 0.974 0.896 0.675
O 0.476 0.360 0.655
O 0.791 0.036 0.185
O 0.600 0.707 0.358
O 0.308 0.901 0.734
O 0.603 0.389 0.236
O 0.471 0.157 0.439
Lu has 6 O at 2.13–2.41 Å; B has 3 O at 1.33–1.42 Å; Sb has 3 O at 2.00–2.13 Å.
By those neighbours, the Lu polyhedra share corners with one another and form chains; no two B share an anion; no two Sb share an anion. All the bonds between cations and anions together form a three-dimensional network.
Volume 12.06 Å³/atom. Energy +8.5 meV/atom above DFT's lowest, where the learned potential had +15.8 above its own lowest of these.
On the final k-mesh, 3×3×3, the largest force is 0.012 eV/Å.
The gap is 3.73 eV, and the smallest direct one 3.84 eV.
The valence top lies at k = (0.333, 0.000, 0.000) in the calculated cell's axes, and is 64% O p, 21% Sb s and 10% Sb p. Its inverse masses along x, y and z are 0.06, 0.37 and 0.38 per electron mass.
The conduction bottom lies at k = (0.000, 0.333, 0.000) in the calculated cell's axes, and is 52% Sb p, 24% O p, 9% O s and 4% Sb d. Its inverse masses along x, y and z are 0.41, 0.29 and 0.28 per electron mass.
The relaxation and the bands in r²SCAN+rVV10 took 13192 s on 16 CPU cores (Intel(R) Xeon(R) Processor), not counting earlier runs of it.
In our DFT code, on that code's own k-mesh, r²SCAN without rVV10 gives a gap of 3.73 eV and the hybrid with 24.8% exact exchange 5.47 eV. That share is 1/ε∞, with ε∞ = 4.03 from r²SCAN's linear response for F1-1, since this one's own ε∞ wasn't calculated. Adding the shift gives 5.47 eV.

S11, an ordered state, has 40 atoms in the cell that was calculated.
Its relaxation, from the learned potential's structure, with the volume in Å³/atom, the pressure in GPa, the largest force in eV/Å and the energy in meV/atom above the last step's:
11.933 +1.42 0.542 +1.57
12.173 +0.23 0.536 +2.35
11.933 +0.10 0.081 +0.08
11.925 +0.18 0.053 +0.04
11.949 -0.18 0.029 +0.02
11.926 -0.10 0.022 0.00
Relaxed:
P1; a 8.079, b 8.090, c 8.269, α 72.2, β 72.6, γ 72.1
Lu 0.083 0.514 0.059
Lu 0.082 0.029 0.541
Lu 0.013 0.542 0.577
B 0.272 0.783 0.287
B 0.278 0.306 0.297
B 0.819 0.804 0.297
B 0.814 0.307 0.294
B 0.820 0.807 0.788
B 0.271 0.787 0.784
B 0.291 0.311 0.783
B 0.805 0.305 0.792
Sb 0.517 0.080 0.040
Sb 0.593 0.556 0.030
Sb 0.039 0.018 0.046
Sb 0.585 0.046 0.530
Sb 0.502 0.563 0.544
O 0.305 0.636 0.903
O 0.736 0.177 0.924
O 0.657 0.791 0.906
O 0.135 0.312 0.900
O 0.273 0.882 0.117
O 0.940 0.782 0.140
O 0.975 0.207 0.316
O 0.725 0.979 0.301
O 0.161 0.462 0.320
O 0.349 0.302 0.119
O 0.442 0.683 0.312
O 0.807 0.458 0.152
O 0.316 0.155 0.422
O 0.795 0.670 0.439
O 0.122 0.795 0.415
O 0.648 0.282 0.401
O 0.452 0.197 0.807
O 0.753 0.482 0.805
O 0.293 0.437 0.623
O 0.342 0.798 0.608
O 0.976 0.686 0.801
O 0.938 0.272 0.653
O 0.156 0.950 0.812
O 0.816 0.955 0.647
Lu has 7 O at 2.19–2.43 Å; B has 3 O at 1.33–1.41 Å; Sb has 3 or 4 O at 2.00–2.41 Å.
By those neighbours, the Lu polyhedra share corners with one another and form sheets; no two B share an anion; no two Sb share an anion. All the bonds between cations and anions together form a three-dimensional network.

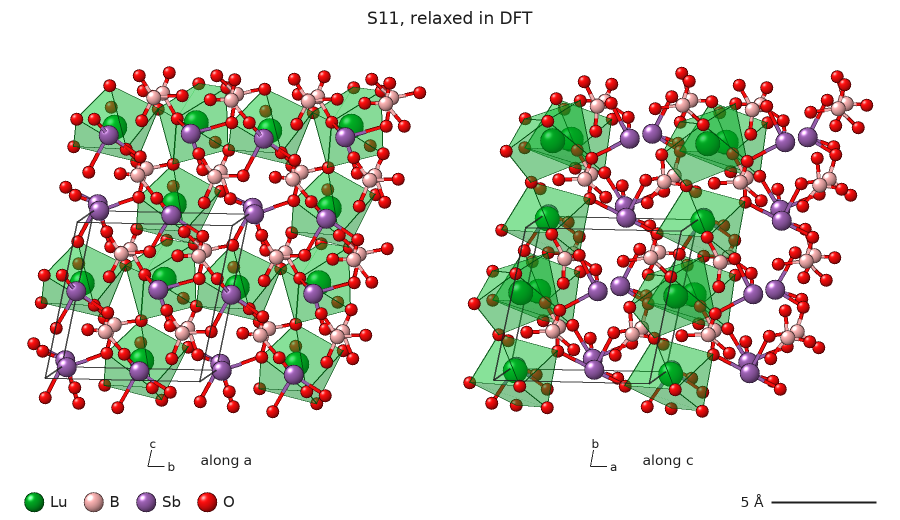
S11, relaxed in DFT, seen along a (left) and along c (right), with its conventional cell outlined. Polyhedra are drawn round Lu.

Volume 11.93 Å³/atom. Energy +0.4 meV/atom above DFT's lowest, where the learned potential had +8.1 above its own lowest of these.
On the final k-mesh, 3×3×3, the largest force is 0.023 eV/Å.
The gap is 4.12 eV, and the smallest direct one 4.17 eV.
The valence top lies at k = (0.000, 0.333, 0.000) in the calculated cell's axes, and is 64% O p, 19% Sb s and 10% Sb p. Its inverse masses along x, y and z are 0.48, 0.19 and 0.30 per electron mass.
The conduction bottom lies at k = (0.333, 0.000, 0.000) in the calculated cell's axes, and is 50% Sb p, 23% O p, 10% O s, 4% Sb d and 4% Lu d. Its inverse masses along x, y and z are 0.14, 0.43 and 0.55 per electron mass.
The relaxation and the bands in r²SCAN+rVV10 took 7280 s on 16 CPU cores (AMD EPYC).
In our DFT code, on that code's own k-mesh, r²SCAN without rVV10 gives a gap of 4.14 eV and the hybrid with 24.8% exact exchange 5.92 eV. That share is 1/ε∞, with ε∞ = 4.03 from r²SCAN's linear response for F1-1, since this one's own ε∞ wasn't calculated. Adding the shift gives 5.89 eV.
The bands nearest the valence top, in eV from it:
Γ: -1.15 -1.03 -1.00 -0.92 -0.52 -0.42 -0.40 -0.04 4.14 4.20 4.40 4.87 5.08 5.28 5.34 5.60
X: -1.14 -1.09 -1.07 -0.67 -0.56 -0.43 -0.37 -0.11 4.30 4.38 4.51 4.67 4.92 5.23 5.38 5.59
Y: -1.14 -1.12 -0.94 -0.74 -0.59 -0.43 -0.32 -0.10 4.10 4.24 4.51 4.70 5.06 5.19 5.26 5.40
Z: -1.12 -1.12 -1.00 -0.70 -0.62 -0.49 -0.36 0.01 4.29 4.42 4.57 4.71 4.87 5.11 5.32 5.56
R: -1.14 -1.06 -1.00 -0.71 -0.60 -0.44 -0.41 -0.12 4.30 4.51 4.59 4.77 4.91 5.08 5.29 5.43
T: -1.13 -1.04 -0.99 -0.64 -0.50 -0.43 -0.30 -0.20 4.27 4.30 4.50 4.79 4.85 5.14 5.28 5.51
U: -1.15 -1.09 -1.03 -0.73 -0.57 -0.48 -0.42 -0.07 4.35 4.47 4.63 4.74 4.97 5.17 5.33 5.39
V: -1.14 -1.08 -1.02 -0.66 -0.47 -0.40 -0.33 -0.18 4.27 4.39 4.44 4.79 4.93 5.19 5.20 5.26
0.2 of the way from Γ to X: -1.13 -1.05 -0.99 -0.90 -0.53 -0.42 -0.40 -0.04 4.15 4.22 4.41 4.85 5.08 5.28 5.33 5.60
0.4 of the way from Γ to X: -1.12 -1.07 -1.01 -0.83 -0.55 -0.41 -0.40 -0.06 4.18 4.26 4.43 4.79 5.08 5.26 5.33 5.59
0.6 of the way from Γ to X: -1.12 -1.09 -1.03 -0.74 -0.56 -0.42 -0.39 -0.08 4.22 4.33 4.47 4.72 5.05 5.23 5.36 5.57
0.8 of the way from Γ to X: -1.13 -1.09 -1.06 -0.69 -0.56 -0.43 -0.38 -0.10 4.27 4.37 4.51 4.67 4.98 5.23 5.38 5.57
0.2 of the way from Y to Γ: -1.14 -1.10 -0.94 -0.75 -0.59 -0.43 -0.33 -0.09 4.11 4.24 4.49 4.71 5.08 5.19 5.28 5.41
0.4 of the way from Y to Γ: -1.13 -1.06 -0.95 -0.81 -0.58 -0.43 -0.36 -0.07 4.12 4.25 4.44 4.75 5.09 5.19 5.31 5.45
0.6 of the way from Y to Γ: -1.13 -1.02 -0.95 -0.91 -0.55 -0.42 -0.39 -0.06 4.13 4.23 4.41 4.80 5.09 5.21 5.34 5.51
0.8 of the way from Y to Γ: -1.14 -1.01 -0.99 -0.93 -0.53 -0.42 -0.40 -0.04 4.13 4.21 4.40 4.85 5.08 5.25 5.35 5.58
0.2 of the way from Γ to Z: -1.15 -1.05 -0.98 -0.91 -0.53 -0.43 -0.40 -0.03 4.16 4.21 4.40 4.87 5.06 5.25 5.33 5.59
0.4 of the way from Γ to Z: -1.14 -1.07 -0.99 -0.86 -0.55 -0.45 -0.39 -0.02 4.20 4.26 4.41 4.85 5.04 5.18 5.32 5.59
0.6 of the way from Γ to Z: -1.13 -1.09 -1.00 -0.79 -0.58 -0.46 -0.38 0.00 4.24 4.34 4.45 4.79 5.04 5.09 5.32 5.58
0.8 of the way from Γ to Z: -1.12 -1.11 -1.00 -0.73 -0.61 -0.48 -0.36 0.01 4.28 4.40 4.52 4.72 4.94 5.10 5.32 5.57
0.2 of the way from R to Γ: -1.13 -1.05 -1.00 -0.74 -0.58 -0.45 -0.40 -0.11 4.28 4.43 4.58 4.83 4.97 5.07 5.30 5.41
0.4 of the way from R to Γ: -1.12 -1.03 -0.99 -0.81 -0.54 -0.47 -0.40 -0.09 4.24 4.33 4.53 4.90 5.01 5.10 5.33 5.42
0.6 of the way from R to Γ: -1.11 -1.01 -0.97 -0.90 -0.52 -0.46 -0.41 -0.07 4.19 4.26 4.46 4.91 5.03 5.19 5.36 5.49
0.8 of the way from R to Γ: -1.12 -1.01 -1.00 -0.93 -0.52 -0.43 -0.41 -0.05 4.15 4.21 4.42 4.88 5.07 5.24 5.36 5.56
0.2 of the way from Γ to T: -1.14 -1.04 -0.98 -0.91 -0.52 -0.42 -0.40 -0.05 4.15 4.21 4.40 4.86 5.06 5.22 5.35 5.58
0.4 of the way from Γ to T: -1.14 -1.02 -0.98 -0.84 -0.51 -0.42 -0.38 -0.08 4.19 4.24 4.42 4.85 5.02 5.14 5.33 5.55
0.6 of the way from Γ to T: -1.14 -1.02 -0.99 -0.75 -0.49 -0.44 -0.35 -0.12 4.22 4.29 4.44 4.81 4.97 5.11 5.29 5.54
0.8 of the way from Γ to T: -1.13 -1.03 -0.99 -0.67 -0.49 -0.44 -0.32 -0.17 4.25 4.31 4.47 4.79 4.91 5.12 5.27 5.53
0.2 of the way from U to Γ: -1.15 -1.08 -1.02 -0.74 -0.59 -0.49 -0.43 -0.05 4.32 4.43 4.61 4.76 5.01 5.15 5.35 5.40
0.4 of the way from U to Γ: -1.14 -1.07 -1.01 -0.78 -0.61 -0.48 -0.43 -0.01 4.26 4.33 4.55 4.81 5.08 5.13 5.35 5.46
0.6 of the way from U to Γ: -1.11 -1.05 -0.98 -0.88 -0.59 -0.46 -0.42 -0.01 4.20 4.25 4.47 4.85 5.07 5.22 5.34 5.55
0.8 of the way from U to Γ: -1.11 -1.02 -0.99 -0.93 -0.55 -0.43 -0.41 -0.02 4.15 4.21 4.42 4.87 5.07 5.27 5.33 5.59
0.2 of the way from Γ to V: -1.14 -1.04 -0.99 -0.90 -0.52 -0.42 -0.40 -0.05 4.14 4.23 4.40 4.85 5.07 5.25 5.35 5.56
0.4 of the way from Γ to V: -1.12 -1.06 -0.99 -0.83 -0.52 -0.42 -0.37 -0.09 4.17 4.30 4.44 4.82 5.05 5.20 5.34 5.46
0.6 of the way from Γ to V: -1.13 -1.07 -1.01 -0.74 -0.51 -0.42 -0.34 -0.14 4.21 4.34 4.47 4.80 4.98 5.18 5.30 5.36
0.8 of the way from Γ to V: -1.14 -1.07 -1.02 -0.68 -0.49 -0.41 -0.33 -0.17 4.25 4.38 4.46 4.80 4.93 5.18 5.24 5.30
The density of states per eV and atom, smeared by 0.1 eV, against the energy in eV from the valence top. An orbital's share counts only what lies in the atoms' spheres. Energies with no states are left out. Columns: total, B s, B p, O p, Sb s, Sb p, Lu d, Lu f.
-7.6: 0.01 0.00 0.00 0.01 0.00 0.00 0.00 0.00
-7.4: 0.17 0.02 0.00 0.09 0.00 0.01 0.00 0.00
-7.2: 0.48 0.07 0.01 0.25 0.00 0.02 0.00 0.00
-7.0: 0.49 0.06 0.02 0.26 0.01 0.02 0.00 0.00
-6.8: 0.37 0.03 0.02 0.19 0.01 0.02 0.00 0.00
-6.6: 0.31 0.02 0.02 0.16 0.01 0.02 0.00 0.00
-6.4: 0.34 0.01 0.03 0.17 0.01 0.02 0.00 0.00
-6.2: 0.46 0.01 0.05 0.25 0.00 0.02 0.01 0.00
-6.0: 0.45 0.01 0.05 0.24 0.00 0.02 0.01 0.00
-5.8: 0.57 0.02 0.06 0.30 0.01 0.02 0.01 0.00
-5.6: 0.68 0.02 0.07 0.37 0.01 0.02 0.01 0.00
-5.4: 0.63 0.01 0.07 0.35 0.01 0.01 0.01 0.00
-5.2: 0.46 0.01 0.05 0.25 0.01 0.01 0.01 0.00
-5.0: 0.43 0.01 0.05 0.24 0.01 0.01 0.01 0.00
-4.8: 0.44 0.01 0.05 0.24 0.01 0.01 0.01 0.01
-4.6: 0.42 0.00 0.04 0.23 0.01 0.01 0.01 0.01
-4.4: 0.56 0.01 0.05 0.31 0.01 0.01 0.01 0.01
-4.2: 0.43 0.00 0.04 0.24 0.01 0.01 0.01 0.01
-4.0: 0.32 0.00 0.02 0.18 0.01 0.01 0.01 0.01
-3.8: 0.38 0.00 0.02 0.22 0.00 0.02 0.01 0.01
-3.6: 0.45 0.00 0.02 0.27 0.00 0.02 0.01 0.02
-3.4: 0.58 0.00 0.02 0.35 0.00 0.02 0.01 0.04
-3.2: 0.62 0.00 0.02 0.37 0.00 0.02 0.01 0.06
-3.0: 0.77 0.00 0.01 0.42 0.00 0.02 0.01 0.13
-2.8: 1.06 0.00 0.01 0.48 0.00 0.01 0.01 0.34
-2.6: 1.72 0.00 0.01 0.51 0.00 0.01 0.01 0.98
-2.4: 2.32 0.00 0.01 0.45 0.00 0.01 0.01 1.65
-2.2: 1.88 0.00 0.01 0.48 0.01 0.01 0.01 1.18
-2.0: 1.05 0.00 0.01 0.47 0.01 0.01 0.01 0.39
-1.8: 0.81 0.00 0.01 0.44 0.00 0.01 0.01 0.19
-1.6: 0.62 0.00 0.01 0.38 0.00 0.01 0.01 0.09
-1.4: 0.55 0.00 0.00 0.36 0.01 0.01 0.01 0.06
-1.2: 0.68 0.00 0.01 0.46 0.01 0.01 0.01 0.04
-1.0: 0.46 0.00 0.00 0.32 0.01 0.00 0.00 0.03
-0.8: 0.19 0.00 0.00 0.11 0.02 0.01 0.00 0.01
-0.6: 0.34 0.00 0.00 0.18 0.05 0.03 0.00 0.01
-0.4: 0.43 0.00 0.01 0.23 0.06 0.04 0.00 0.01
-0.2: 0.19 0.00 0.00 0.10 0.03 0.02 0.00 0.00
0.0: 0.12 0.00 0.00 0.06 0.02 0.01 0.00 0.00
0.2: 0.01 0.00 0.00 0.00 0.00 0.00 0.00 0.00
4.0: 0.02 0.00 0.00 0.00 0.00 0.01 0.00 0.00
4.2: 0.21 0.00 0.00 0.03 0.00 0.07 0.00 0.00
4.4: 0.36 0.00 0.01 0.05 0.00 0.12 0.01 0.00
4.6: 0.21 0.00 0.00 0.03 0.00 0.07 0.00 0.00
4.8: 0.23 0.00 0.01 0.03 0.00 0.07 0.01 0.00
5.0: 0.29 0.00 0.01 0.04 0.00 0.09 0.01 0.00
5.2: 0.30 0.00 0.01 0.04 0.00 0.10 0.01 0.00
5.4: 0.31 0.00 0.02 0.04 0.00 0.10 0.02 0.00
5.6: 0.30 0.00 0.01 0.04 0.00 0.09 0.02 0.00
5.8: 0.33 0.00 0.02 0.05 0.01 0.09 0.03 0.00
6.0: 0.43 0.00 0.02 0.07 0.01 0.09 0.07 0.00
6.2: 0.47 0.00 0.03 0.08 0.01 0.09 0.09 0.00
6.4: 0.42 0.00 0.02 0.07 0.01 0.07 0.08 0.00
6.6: 0.33 0.00 0.02 0.05 0.01 0.05 0.08 0.00
6.8: 0.35 0.00 0.02 0.05 0.01 0.05 0.11 0.00
7.0: 0.40 0.00 0.02 0.05 0.01 0.04 0.16 0.00
7.2: 0.39 0.00 0.03 0.05 0.00 0.03 0.15 0.00
7.4: 0.32 0.00 0.04 0.04 0.00 0.02 0.10 0.00
7.6: 0.41 0.00 0.07 0.06 0.00 0.02 0.10 0.00
7.8: 0.37 0.00 0.06 0.06 0.00 0.02 0.09 0.00
8.0: 0.33 0.00 0.05 0.05 0.00 0.02 0.08 0.00
8.2: 0.41 0.00 0.06 0.06 0.00 0.02 0.11 0.00
8.4: 0.35 0.00 0.04 0.06 0.00 0.02 0.11 0.00
8.6: 0.36 0.00 0.04 0.06 0.00 0.02 0.10 0.00
8.8: 0.30 0.00 0.03 0.05 0.00 0.01 0.10 0.00
9.0: 0.23 0.00 0.01 0.03 0.00 0.01 0.07 0.00
9.2: 0.24 0.00 0.01 0.03 0.00 0.01 0.07 0.00
9.4: 0.18 0.00 0.01 0.02 0.00 0.01 0.06 0.00
9.6: 0.25 0.00 0.01 0.04 0.00 0.01 0.07 0.00
9.8: 0.24 0.00 0.01 0.03 0.00 0.01 0.06 0.00
10.0: 0.31 0.00 0.01 0.04 0.00 0.02 0.08 0.00
10.2: 0.36 0.00 0.01 0.05 0.00 0.02 0.10 0.00
10.4: 0.46 0.00 0.01 0.06 0.00 0.02 0.15 0.00
10.6: 0.45 0.00 0.01 0.06 0.00 0.02 0.15 0.00
10.8: 0.34 0.00 0.01 0.04 0.00 0.01 0.08 0.00
11.0: 0.29 0.00 0.01 0.04 0.00 0.01 0.03 0.00
11.2: 0.24 0.00 0.01 0.03 0.00 0.01 0.02 0.00
11.4: 0.26 0.00 0.01 0.03 0.00 0.01 0.02 0.00
11.6: 0.31 0.00 0.01 0.04 0.00 0.01 0.02 0.00
11.8: 0.31 0.00 0.01 0.04 0.00 0.01 0.02 0.00
12.0: 0.37 0.01 0.02 0.04 0.00 0.01 0.02 0.00
12.2: 0.30 0.01 0.01 0.04 0.00 0.01 0.01 0.00
12.4: 0.33 0.01 0.01 0.04 0.00 0.01 0.01 0.00
12.6: 0.34 0.01 0.01 0.04 0.00 0.01 0.01 0.00
12.8: 0.37 0.01 0.01 0.04 0.00 0.01 0.01 0.00
13.0: 0.36 0.01 0.01 0.04 0.00 0.01 0.01 0.00
13.2: 0.38 0.01 0.01 0.04 0.00 0.01 0.01 0.00
13.4: 0.37 0.01 0.01 0.04 0.00 0.01 0.01 0.00
13.6: 0.31 0.01 0.01 0.03 0.00 0.01 0.01 0.00
13.8: 0.27 0.01 0.01 0.03 0.00 0.01 0.01 0.00
14.0: 0.36 0.01 0.02 0.04 0.00 0.01 0.01 0.00

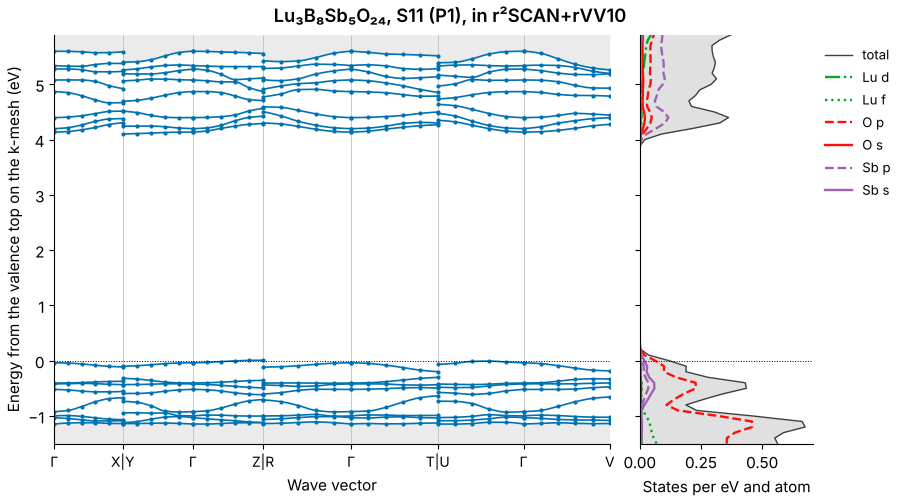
Bands and density of states of S11, in its cell of 40 atoms. The gap is 4.12 eV on the k-mesh, which misses an edge, and 4.09 eV along this path. On the mesh the valence top has most weight on O p, and the conduction bottom on Sb p. Dots are calculated levels and lines join them in order of energy; only 16 bands round the valence top were kept, and any others lie in the grey areas.

S15, an ordered state, has 40 atoms in the cell that was calculated.
Relaxed:
P1; a 6.429, b 6.511, c 10.188, α 89.3, β 90.0, γ 81.7
Lu 0.769 0.976 0.142
Lu 0.019 0.719 0.864
Lu 0.275 0.468 0.139
B 0.514 0.710 0.937
B 0.261 0.953 0.071
B 0.501 0.286 0.572
B 0.750 0.039 0.423
B 0.011 0.203 0.930
B 0.768 0.457 0.074
B 0.997 0.787 0.577
B 0.249 0.540 0.421
Sb 0.522 0.186 0.847
Sb 0.454 0.817 0.631
Sb 0.208 0.080 0.362
Sb 0.961 0.332 0.634
Sb 0.708 0.580 0.362
O 0.843 0.061 0.912
O 0.283 0.105 0.175
O 0.405 0.130 0.651
O 0.399 0.609 0.321
O 0.541 0.850 0.818
O 0.103 0.816 0.099
O 0.652 0.344 0.675
O 0.651 0.891 0.344
O 0.590 0.215 0.449
O 0.839 0.964 0.548
O 0.478 0.847 0.051
O 0.205 0.062 0.945
O 0.342 0.592 0.921
O 0.799 0.605 0.179
O 0.898 0.638 0.657
O 0.901 0.105 0.323
O 0.031 0.346 0.821
O 0.723 0.590 0.953
O 0.150 0.849 0.678
O 0.153 0.390 0.344
O 0.089 0.713 0.453
O 0.341 0.462 0.547
O 0.611 0.326 0.108
O 0.976 0.333 0.049
Lu has 7 O at 2.20–2.56 Å; B has 4 O at 1.43–1.54 Å; Sb has 3 or 5 O at 1.96–2.50 Å.
By those neighbours, the Lu polyhedra share corners and edges with one another and form chains; the B polyhedra share corners with one another and form chains; the Sb polyhedra share corners and edges with one another and form isolated groups. All the bonds between cations and anions together form a three-dimensional network.
Volume 10.55 Å³/atom. Energy +9.2 meV/atom above DFT's lowest, where the learned potential had +8.5 above its own lowest of these.
On the final k-mesh, 4×4×3, the largest force is 0.019 eV/Å.
The gap is 3.34 eV, and direct.
The valence top lies at k = (0.500, 0.500, 0.000) in the calculated cell's axes, and is 70% O p, 16% Sb s and 12% Sb p. Its inverse masses along x, y and z are 0.59, 1.00 and 0.30 per electron mass.
The conduction bottom lies at k = (0.500, 0.500, 0.000) in the calculated cell's axes, and is 53% Sb p, 23% O p, 9% O s, 4% Sb d and 3% Sb s. Its inverse masses along x, y and z are 0.48, 0.87 and 0.38 per electron mass.
The relaxation and the bands in r²SCAN+rVV10 took 5181 s on 16 CPU cores (AMD EPYC), not counting earlier runs of it.
In our DFT code, on that code's own k-mesh, r²SCAN without rVV10 gives a gap of 3.56 eV and the hybrid with 24.8% exact exchange 5.30 eV. That share is 1/ε∞, with ε∞ = 4.03 from r²SCAN's linear response for F1-1, since this one's own ε∞ wasn't calculated. Adding the shift gives 5.08 eV.

S19, an ordered state, has 40 atoms in the cell that was calculated.
Its relaxation, from the learned potential's structure, with the volume in Å³/atom, the pressure in GPa, the largest force in eV/Å and the energy in meV/atom above the last step's:
10.765 +2.09 0.657 +1.53
10.841 -0.01 0.060 +0.02
10.835 +0.38 0.012 +0.01
10.857 -0.12 0.064 +0.02
10.852 +0.37 0.021 -0.01
11.018 -1.55 0.070 +0.80
10.885 -0.28 0.011 +0.02
10.872 +0.01 0.005 0.00
Relaxed:
P1; a 6.291, b 6.332, c 11.241, α 98.3, β 94.9, γ 99.0
Lu 0.733 0.779 0.856
Lu 0.981 0.157 0.127
Lu 0.221 0.263 0.860
B 0.497 0.152 0.050
B 0.286 0.809 0.924
B 0.623 0.791 0.388
B 0.739 0.777 0.603
B 0.015 0.655 0.053
B 0.783 0.314 0.930
B 0.975 0.137 0.385
B 0.089 0.129 0.605
Sb 0.542 0.678 0.133
Sb 0.554 0.188 0.326
Sb 0.156 0.722 0.666
Sb 0.073 0.690 0.332
Sb 0.647 0.229 0.655
O 0.829 0.784 0.062
O 0.376 0.619 0.877
O 0.751 0.021 0.414
O 0.287 0.092 0.673
O 0.586 0.045 0.156
O 0.117 0.855 0.834
O 0.725 0.664 0.293
O 0.604 0.696 0.493
O 0.812 0.614 0.671
O 0.961 0.894 0.578
O 0.471 0.991 0.941
O 0.200 0.809 0.040
O 0.305 0.241 0.068
O 0.891 0.126 0.923
O 0.895 0.301 0.320
O 0.647 0.920 0.691
O 0.054 0.550 0.160
O 0.624 0.328 0.829
O 0.059 0.994 0.290
O 0.986 0.260 0.694
O 0.115 0.208 0.493
O 0.423 0.836 0.323
O 0.960 0.500 0.941
O 0.679 0.327 0.044
Lu has 8 or 9 O at 2.21–2.71 Å (uncounted ones from 2.79); B has 4 O at 1.40–1.56 Å; Sb has 4 O at 1.99–2.46 Å (uncounted ones from 2.47).
By those neighbours, the Lu polyhedra share corners and edges with one another and form sheets; the B polyhedra share corners with one another and form isolated groups and chains; the Sb polyhedra share corners and edges with one another and form isolated groups and chains. All the bonds between cations and anions together form a three-dimensional network.

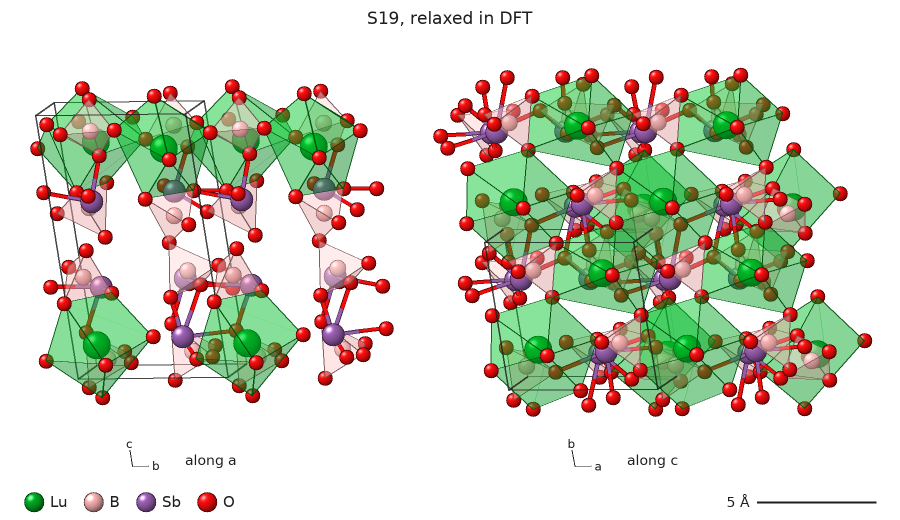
S19, relaxed in DFT, seen along a (left) and along c (right), with its conventional cell outlined. Polyhedra are drawn round Lu and B.

Volume 10.87 Å³/atom. Energy +7.9 meV/atom above DFT's lowest, where the learned potential had +9.1 above its own lowest of these.
On the final k-mesh, 4×4×2, the largest force is 0.030 eV/Å.
The gap is 2.91 eV, and direct.
The valence top lies at k = (0.500, 0.500, 0.000) in the calculated cell's axes, and is 70% O p, 16% Sb s and 9% Sb p. Its inverse masses along x, y and z are 0.66, 0.37 and 0.51 per electron mass.
The conduction bottom lies at k = (0.500, 0.500, 0.000) in the calculated cell's axes, and is 49% Sb p, 23% O p, 8% O s, 6% Sb s and 5% Sb d. Its inverse masses along x, y and z are 0.99, 1.50 and 0.28 per electron mass.
The relaxation and the bands in r²SCAN+rVV10 took 7585 s on 16 CPU cores (Intel(R) Xeon(R) Processor).
In our DFT code, on that code's own k-mesh, r²SCAN without rVV10 gives a gap of 3.25 eV and the hybrid with 24.8% exact exchange 4.97 eV. That share is 1/ε∞, with ε∞ = 4.03 from r²SCAN's linear response for F1-1, since this one's own ε∞ wasn't calculated. Adding the shift gives 4.63 eV.
The density of states per eV and atom, smeared by 0.1 eV, against the energy in eV from the valence top. An orbital's share counts only what lies in the atoms' spheres. Energies with no states are left out. Columns: total, O p, Sb p, Lu d, Lu f.
-8.0: 0.17 0.09 0.00 0.00 0.00
-7.8: 0.18 0.09 0.00 0.00 0.00
-7.6: 0.22 0.11 0.00 0.00 0.00
-7.4: 0.27 0.14 0.01 0.00 0.00
-7.2: 0.33 0.17 0.01 0.00 0.00
-7.0: 0.31 0.16 0.01 0.00 0.00
-6.8: 0.35 0.18 0.01 0.00 0.00
-6.6: 0.43 0.22 0.02 0.00 0.00
-6.4: 0.39 0.20 0.02 0.00 0.00
-6.2: 0.32 0.17 0.01 0.00 0.00
-6.0: 0.40 0.21 0.02 0.00 0.00
-5.8: 0.34 0.18 0.01 0.00 0.00
-5.6: 0.36 0.20 0.01 0.00 0.00
-5.4: 0.35 0.19 0.01 0.00 0.00
-5.2: 0.36 0.20 0.01 0.00 0.00
-5.0: 0.36 0.20 0.01 0.00 0.00
-4.8: 0.42 0.24 0.02 0.01 0.01
-4.6: 0.42 0.24 0.02 0.01 0.01
-4.4: 0.50 0.29 0.02 0.01 0.01
-4.2: 0.44 0.25 0.02 0.01 0.01
-4.0: 0.53 0.30 0.02 0.01 0.03
-3.8: 0.54 0.30 0.02 0.01 0.05
-3.6: 0.61 0.32 0.02 0.01 0.10
-3.4: 0.87 0.34 0.02 0.01 0.34
-3.2: 1.71 0.36 0.02 0.01 1.16
-3.0: 2.19 0.36 0.02 0.01 1.63
-2.8: 1.79 0.37 0.02 0.01 1.22
-2.6: 0.93 0.41 0.02 0.01 0.32
-2.4: 0.77 0.45 0.02 0.01 0.12
-2.2: 0.71 0.45 0.01 0.01 0.06
-2.0: 0.78 0.53 0.01 0.01 0.05
-1.8: 0.78 0.54 0.01 0.01 0.04
-1.6: 0.71 0.49 0.01 0.01 0.03
-1.4: 0.58 0.40 0.01 0.01 0.02
-1.2: 0.52 0.37 0.01 0.01 0.02
-1.0: 0.51 0.36 0.01 0.01 0.01
-0.8: 0.19 0.13 0.01 0.00 0.00
-0.6: 0.19 0.11 0.01 0.00 0.00
-0.4: 0.22 0.12 0.02 0.00 0.00
-0.2: 0.23 0.13 0.02 0.00 0.00
0.0: 0.05 0.03 0.00 0.00 0.00
2.8: 0.01 0.00 0.00 0.00 0.00
3.0: 0.03 0.00 0.01 0.00 0.00
3.2: 0.06 0.01 0.02 0.00 0.00
3.4: 0.08 0.01 0.02 0.00 0.00
3.6: 0.03 0.01 0.01 0.00 0.00
3.8: 0.08 0.01 0.02 0.00 0.00
4.0: 0.15 0.02 0.05 0.00 0.00
4.2: 0.27 0.04 0.08 0.01 0.00
4.4: 0.32 0.05 0.10 0.01 0.00
4.6: 0.27 0.04 0.08 0.01 0.00
4.8: 0.19 0.03 0.06 0.01 0.00
5.0: 0.24 0.04 0.08 0.01 0.00
5.2: 0.18 0.03 0.06 0.01 0.00
5.4: 0.14 0.02 0.04 0.01 0.00
5.6: 0.19 0.02 0.04 0.04 0.00
5.8: 0.26 0.03 0.05 0.08 0.00
6.0: 0.34 0.04 0.06 0.10 0.00
6.2: 0.27 0.03 0.06 0.07 0.00
6.4: 0.36 0.05 0.08 0.09 0.00
6.6: 0.40 0.05 0.08 0.12 0.00
6.8: 0.42 0.06 0.07 0.14 0.00
7.0: 0.42 0.05 0.06 0.16 0.00
7.2: 0.38 0.05 0.06 0.16 0.00
7.4: 0.18 0.02 0.03 0.08 0.00
7.6: 0.29 0.03 0.02 0.16 0.00
7.8: 0.36 0.04 0.02 0.20 0.00
8.0: 0.25 0.03 0.01 0.14 0.00
8.2: 0.15 0.02 0.01 0.08 0.00
8.4: 0.26 0.03 0.01 0.15 0.00
8.6: 0.32 0.03 0.01 0.18 0.00
8.8: 0.16 0.02 0.01 0.08 0.00
9.0: 0.22 0.02 0.01 0.10 0.00
9.2: 0.27 0.03 0.01 0.10 0.00
9.4: 0.22 0.02 0.01 0.06 0.00
9.6: 0.27 0.03 0.02 0.05 0.00
9.8: 0.24 0.03 0.02 0.03 0.00
10.0: 0.25 0.03 0.02 0.03 0.00
10.2: 0.27 0.03 0.02 0.02 0.00
10.4: 0.29 0.03 0.02 0.02 0.00
10.6: 0.31 0.03 0.02 0.02 0.00
10.8: 0.35 0.04 0.02 0.02 0.00
11.0: 0.35 0.04 0.02 0.02 0.00
11.2: 0.30 0.03 0.01 0.02 0.00

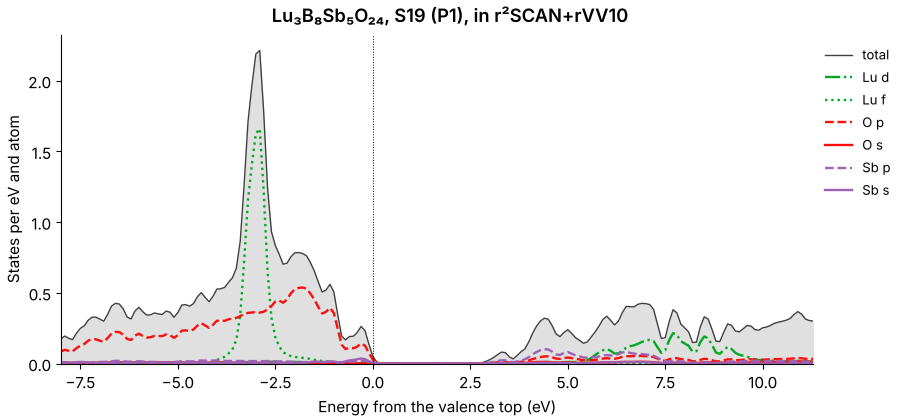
Density of states of S19, smeared by 0.1 eV. The gap on the k-mesh is 2.91 eV. The valence top has most weight on O p, and the conduction bottom on Sb p. No bands along a path were calculated for this cell of 40 atoms.

S21, an ordered state, has 40 atoms in the cell that was calculated.
Relaxed:
P1; a 6.514, b 6.584, c 10.188, α 90.8, β 90.7, γ 100.1
Lu 0.764 0.073 0.861
Lu 0.080 0.269 0.144
Lu 0.265 0.568 0.858
B 0.574 0.259 0.068
B 0.245 0.068 0.933
B 0.466 0.717 0.427
B 0.723 0.978 0.575
B 0.061 0.748 0.074
B 0.736 0.581 0.921
B 0.975 0.220 0.424
B 0.217 0.475 0.579
Sb 0.545 0.751 0.148
Sb 0.436 0.172 0.369
Sb 0.179 0.935 0.638
Sb 0.929 0.671 0.370
Sb 0.673 0.431 0.635
O 0.922 0.730 0.183
O 0.233 0.915 0.827
O 0.386 0.865 0.337
O 0.371 0.410 0.675
O 0.436 0.242 0.182
O 0.125 0.237 0.911
O 0.611 0.629 0.331
O 0.628 0.124 0.658
O 0.564 0.798 0.547
O 0.800 0.056 0.448
O 0.466 0.141 0.956
O 0.144 0.964 0.053
O 0.604 0.487 0.036
O 0.740 0.418 0.822
O 0.909 0.373 0.329
O 0.880 0.922 0.671
O 0.236 0.612 0.095
O 0.770 0.189 0.075
O 0.127 0.134 0.341
O 0.130 0.627 0.661
O 0.052 0.303 0.551
O 0.301 0.550 0.454
O 0.617 0.740 0.881
O 0.957 0.646 0.957
Lu has 7 O at 2.11–2.46 Å; B has 4 O at 1.43–1.58 Å; Sb has 3 or 5 O at 1.95–2.51 Å.
By those neighbours, the Lu polyhedra share corners and edges with one another and form chains; the B polyhedra share corners with one another and form chains; the Sb polyhedra share corners and edges with one another and form isolated groups. All the bonds between cations and anions together form a three-dimensional network.
Volume 10.75 Å³/atom. Energy +10.5 meV/atom above DFT's lowest, where the learned potential had +9.3 above its own lowest of these.
On the final k-mesh, 4×4×3, the largest force is 0.018 eV/Å.
The gap is 3.39 eV, and direct to within 0.005 eV.
The valence top lies at k = (0.500, 0.500, 0.000) in the calculated cell's axes, and is 70% O p, 15% Sb s and 13% Sb p. Its inverse masses along x, y and z are 0.97, 0.98 and 0.28 per electron mass.
The conduction bottom lies at k = (0.500, 0.500, 0.333) in the calculated cell's axes, and is 54% Sb p, 21% O p, 11% O s, 5% Sb s and 4% Sb d. Its inverse masses along x, y and z are 1.02, 0.78 and 0.04 per electron mass.
The relaxation and the bands in r²SCAN+rVV10 took 11534 s on 16 CPU cores (AMD EPYC).
In our DFT code, on that code's own k-mesh, r²SCAN without rVV10 gives a gap of 3.62 eV and the hybrid with 24.8% exact exchange 5.37 eV. That share is 1/ε∞, with ε∞ = 4.03 from r²SCAN's linear response for F1-1, since this one's own ε∞ wasn't calculated. Adding the shift gives 5.14 eV.

S26, an ordered state, has 40 atoms in the cell that was calculated.
Its relaxation, from the learned potential's structure, with the volume in Å³/atom, the pressure in GPa, the largest force in eV/Å and the energy in meV/atom above the last step's:
11.885 +1.31 0.552 +1.72
11.673 +2.69 0.579 +2.60
11.871 -0.01 0.124 +0.14
11.861 +0.13 0.075 +0.03
11.877 -0.10 0.035 0.00
Relaxed:
P1; a 8.056, b 8.110, c 8.261, α 72.7, β 71.9, γ 71.7
Lu 0.458 0.912 0.961
Lu 0.998 0.957 0.417
Lu 0.914 0.466 0.465
B 0.201 0.705 0.693
B 0.729 0.745 0.705
B 0.190 0.199 0.696
B 0.695 0.178 0.696
B 0.185 0.201 0.201
B 0.192 0.680 0.199
B 0.711 0.711 0.230
B 0.701 0.205 0.199
Sb 0.939 0.486 0.953
Sb 0.463 0.405 0.947
Sb 0.973 0.964 0.937
Sb 0.417 0.459 0.460
Sb 0.502 0.952 0.439
O 0.350 0.675 0.079
O 0.845 0.262 0.087
O 0.227 0.352 0.074
O 0.643 0.860 0.125
O 0.098 0.734 0.857
O 0.211 0.044 0.829
O 0.832 0.034 0.669
O 0.027 0.302 0.685
O 0.565 0.861 0.677
O 0.711 0.667 0.882
O 0.288 0.528 0.691
O 0.560 0.166 0.855
O 0.881 0.708 0.582
O 0.353 0.227 0.582
O 0.218 0.832 0.547
O 0.679 0.340 0.581
O 0.841 0.562 0.187
O 0.529 0.271 0.178
O 0.658 0.700 0.409
O 0.177 0.556 0.357
O 0.252 0.033 0.175
O 0.727 0.065 0.342
O 0.038 0.818 0.180
O 0.056 0.227 0.350
Lu has 7 O at 2.17–2.46 Å; B has 3 O at 1.33–1.42 Å; Sb has 3 O at 1.98–2.18 Å.
By those neighbours, the Lu polyhedra share corners with one another and form chains; no two B share an anion; no two Sb share an anion. All the bonds between cations and anions together form a three-dimensional network.

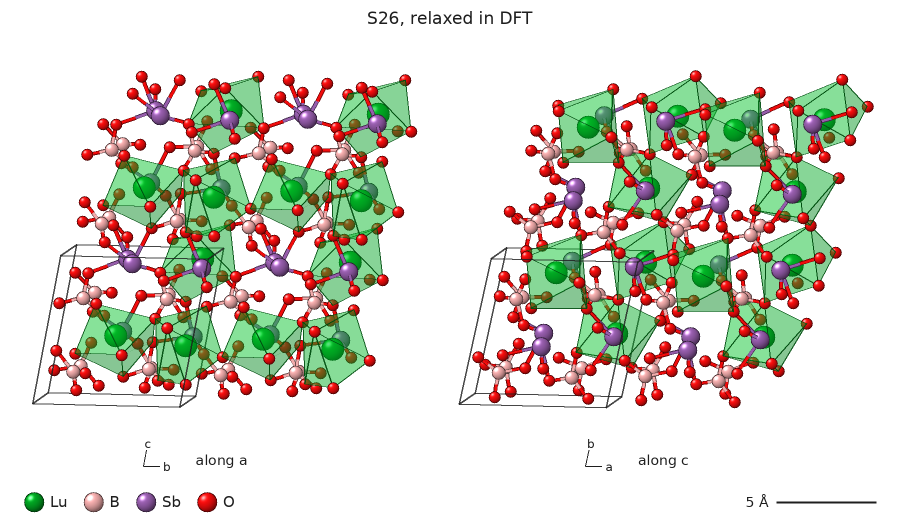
S26, relaxed in DFT, seen along a (left) and along c (right), with its conventional cell outlined. Polyhedra are drawn round Lu.

Volume 11.88 Å³/atom. Energy +1.4 meV/atom above DFT's lowest, where the learned potential had +9.7 above its own lowest of these.
On the final k-mesh, 3×3×3, the largest force is 0.033 eV/Å.
The gap is 3.77 eV, and the smallest direct one 3.83 eV.
The valence top lies at k = (0.000, 0.333, 0.000) in the calculated cell's axes, and is 63% O p, 20% Sb s and 11% Sb p. Its inverse masses along x, y and z are 0.64, 0.43 and 0.62 per electron mass.
The conduction bottom lies at k = (0.000, 0.000, 0.000) in the calculated cell's axes, and is 52% Sb p, 26% O p, 10% O s and 4% Sb d. Its inverse masses along x, y and z are 0.39, 0.17 and 0.79 per electron mass.
The relaxation and the bands in r²SCAN+rVV10 took 6098 s on 16 CPU cores (Intel(R) Xeon(R) Processor).
In our DFT code, on that code's own k-mesh, r²SCAN without rVV10 gives a gap of 3.81 eV and the hybrid with 24.8% exact exchange 5.56 eV. That share is 1/ε∞, with ε∞ = 4.03 from r²SCAN's linear response for F1-1, since this one's own ε∞ wasn't calculated. Adding the shift gives 5.51 eV.
The density of states per eV and atom, smeared by 0.1 eV, against the energy in eV from the valence top. An orbital's share counts only what lies in the atoms' spheres. Energies with no states are left out. Columns: total, B p, O p, Sb s, Sb p, Lu d, Lu f.
-7.6: 0.09 0.00 0.05 0.00 0.01 0.00 0.00
-7.4: 0.33 0.01 0.17 0.00 0.02 0.00 0.00
-7.2: 0.24 0.01 0.13 0.00 0.01 0.00 0.00
-7.0: 0.31 0.01 0.16 0.01 0.02 0.00 0.00
-6.8: 0.31 0.01 0.16 0.01 0.01 0.00 0.00
-6.6: 0.38 0.02 0.20 0.01 0.01 0.00 0.00
-6.4: 0.49 0.04 0.25 0.01 0.02 0.01 0.00
-6.2: 0.61 0.06 0.32 0.01 0.02 0.01 0.00
-6.0: 0.64 0.07 0.34 0.01 0.02 0.01 0.00
-5.8: 0.57 0.06 0.31 0.01 0.02 0.01 0.00
-5.6: 0.55 0.06 0.30 0.01 0.02 0.01 0.01
-5.4: 0.49 0.06 0.27 0.01 0.01 0.01 0.00
-5.2: 0.51 0.06 0.28 0.01 0.01 0.01 0.01
-5.0: 0.45 0.05 0.25 0.01 0.01 0.01 0.01
-4.8: 0.50 0.05 0.28 0.01 0.01 0.01 0.01
-4.6: 0.48 0.05 0.27 0.01 0.01 0.01 0.01
-4.4: 0.44 0.04 0.24 0.01 0.01 0.01 0.01
-4.2: 0.43 0.04 0.24 0.01 0.01 0.01 0.01
-4.0: 0.36 0.02 0.20 0.01 0.02 0.01 0.01
-3.8: 0.36 0.02 0.21 0.00 0.02 0.01 0.01
-3.6: 0.49 0.02 0.29 0.00 0.02 0.01 0.02
-3.4: 0.58 0.02 0.35 0.00 0.02 0.01 0.04
-3.2: 0.61 0.02 0.35 0.00 0.02 0.01 0.07
-3.0: 0.69 0.01 0.37 0.00 0.01 0.01 0.14
-2.8: 1.18 0.01 0.47 0.00 0.01 0.01 0.48
-2.6: 2.15 0.01 0.47 0.00 0.01 0.01 1.45
-2.4: 2.44 0.01 0.43 0.01 0.01 0.01 1.80
-2.2: 1.34 0.01 0.47 0.01 0.01 0.01 0.65
-2.0: 0.93 0.01 0.49 0.01 0.01 0.01 0.23
-1.8: 0.79 0.01 0.47 0.00 0.01 0.01 0.12
-1.6: 0.58 0.01 0.37 0.00 0.01 0.01 0.06
-1.4: 0.53 0.00 0.35 0.01 0.01 0.01 0.04
-1.2: 0.65 0.01 0.44 0.01 0.01 0.01 0.04
-1.0: 0.48 0.00 0.32 0.01 0.01 0.01 0.03
-0.8: 0.27 0.00 0.16 0.02 0.01 0.00 0.01
-0.6: 0.34 0.00 0.19 0.04 0.02 0.00 0.01
-0.4: 0.38 0.00 0.21 0.05 0.03 0.00 0.01
-0.2: 0.24 0.00 0.12 0.04 0.02 0.00 0.00
0.0: 0.05 0.00 0.02 0.01 0.00 0.00 0.00
3.8: 0.07 0.00 0.01 0.00 0.02 0.00 0.00
4.0: 0.13 0.00 0.02 0.00 0.04 0.00 0.00
4.2: 0.08 0.00 0.01 0.00 0.02 0.00 0.00
4.4: 0.19 0.00 0.03 0.00 0.06 0.00 0.00
4.6: 0.30 0.01 0.04 0.00 0.09 0.01 0.00
4.8: 0.34 0.01 0.05 0.00 0.11 0.01 0.00
5.0: 0.24 0.01 0.03 0.00 0.08 0.01 0.00
5.2: 0.27 0.01 0.04 0.00 0.09 0.01 0.00
5.4: 0.31 0.01 0.05 0.00 0.10 0.02 0.00
5.6: 0.40 0.01 0.06 0.01 0.12 0.03 0.00
5.8: 0.36 0.01 0.06 0.01 0.10 0.03 0.00
6.0: 0.42 0.02 0.07 0.01 0.09 0.06 0.00
6.2: 0.39 0.02 0.07 0.01 0.08 0.07 0.00
6.4: 0.45 0.02 0.07 0.01 0.07 0.11 0.00
6.6: 0.38 0.02 0.05 0.01 0.05 0.12 0.00
6.8: 0.49 0.02 0.06 0.00 0.04 0.22 0.00
7.0: 0.37 0.02 0.05 0.00 0.03 0.16 0.00
7.2: 0.21 0.03 0.03 0.00 0.01 0.06 0.00
7.4: 0.40 0.07 0.06 0.00 0.02 0.10 0.00
7.6: 0.36 0.06 0.06 0.00 0.02 0.09 0.00
7.8: 0.38 0.06 0.06 0.00 0.02 0.09 0.00
8.0: 0.37 0.06 0.06 0.00 0.02 0.09 0.00
8.2: 0.33 0.05 0.05 0.00 0.01 0.09 0.00
8.4: 0.34 0.05 0.06 0.00 0.01 0.09 0.00
8.6: 0.31 0.04 0.05 0.00 0.02 0.08 0.00
8.8: 0.30 0.03 0.05 0.00 0.02 0.08 0.00
9.0: 0.21 0.01 0.03 0.00 0.01 0.07 0.00
9.2: 0.16 0.01 0.02 0.00 0.01 0.05 0.00
9.4: 0.26 0.01 0.03 0.00 0.02 0.07 0.00
9.6: 0.29 0.01 0.04 0.00 0.02 0.07 0.00
9.8: 0.28 0.01 0.04 0.00 0.02 0.07 0.00
10.0: 0.23 0.01 0.03 0.00 0.01 0.05 0.00
10.2: 0.32 0.01 0.04 0.00 0.02 0.08 0.00
10.4: 0.43 0.01 0.05 0.00 0.02 0.12 0.00

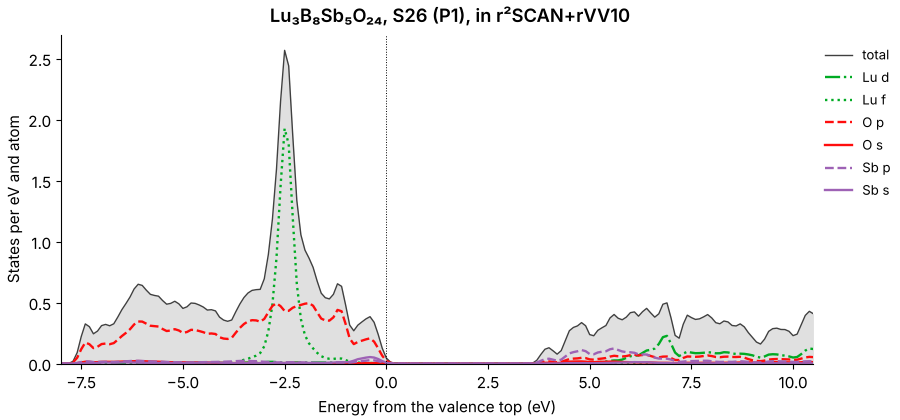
Density of states of S26, smeared by 0.1 eV. The gap on the k-mesh is 3.77 eV. The valence top has most weight on O p, and the conduction bottom on Sb p. No bands along a path were calculated for this cell of 40 atoms.

S44, an ordered state, has 40 atoms in the cell that was calculated.
Its relaxation, from the learned potential's structure, with the volume in Å³/atom, the pressure in GPa, the largest force in eV/Å and the energy in meV/atom above the last step's:
11.940 +1.72 0.589 +1.51
12.180 +0.97 0.579 +2.35
11.897 +0.39 0.098 +0.11
11.822 +0.72 0.070 +0.31
11.859 +0.37 0.032 +0.09
11.859 +1.13 0.038 +0.04
12.097 -0.51 0.083 +0.47
11.957 -0.14 0.038 -0.04
11.909 +0.31 0.021 -0.06
11.900 +0.21 0.020 -0.05
11.872 +0.37 0.021 0.00
Relaxed:
P1; a 7.914, b 8.132, c 8.362, α 72.7, β 72.3, γ 71.9
Lu 0.011 0.066 0.554
Lu 0.090 0.556 0.509
Lu 0.561 0.516 0.054
B 0.295 0.288 0.785
B 0.288 0.285 0.287
B 0.292 0.800 0.789
B 0.281 0.801 0.290
B 0.783 0.781 0.781
B 0.822 0.349 0.797
B 0.811 0.321 0.319
B 0.800 0.772 0.292
Sb 0.064 0.584 0.038
Sb 0.564 0.005 0.040
Sb 0.045 0.108 0.042
Sb 0.581 0.546 0.543
Sb 0.528 0.049 0.546
O 0.973 0.303 0.675
O 0.959 0.785 0.172
O 0.907 0.635 0.744
O 0.941 0.170 0.275
O 0.189 0.299 0.951
O 0.126 0.896 0.768
O 0.322 0.952 0.162
O 0.311 0.660 0.934
O 0.270 0.161 0.441
O 0.133 0.426 0.269
O 0.305 0.429 0.653
O 0.144 0.829 0.433
O 0.447 0.281 0.167
O 0.457 0.820 0.671
O 0.389 0.118 0.770
O 0.357 0.632 0.271
O 0.754 0.475 0.213
O 0.809 0.656 0.448
O 0.745 0.299 0.495
O 0.647 0.446 0.775
O 0.767 0.946 0.670
O 0.632 0.871 0.267
O 0.817 0.292 0.972
O 0.659 0.772 0.946
Lu has 7 O at 2.16–2.52 Å; B has 3 O at 1.33–1.42 Å; Sb has 3 or 4 O at 1.99–2.45 Å (uncounted ones from 2.47).
By those neighbours, the Lu polyhedra share corners with one another and form chains; no two B share an anion; the Sb polyhedra share corners with one another and form isolated groups. All the bonds between cations and anions together form a three-dimensional network.

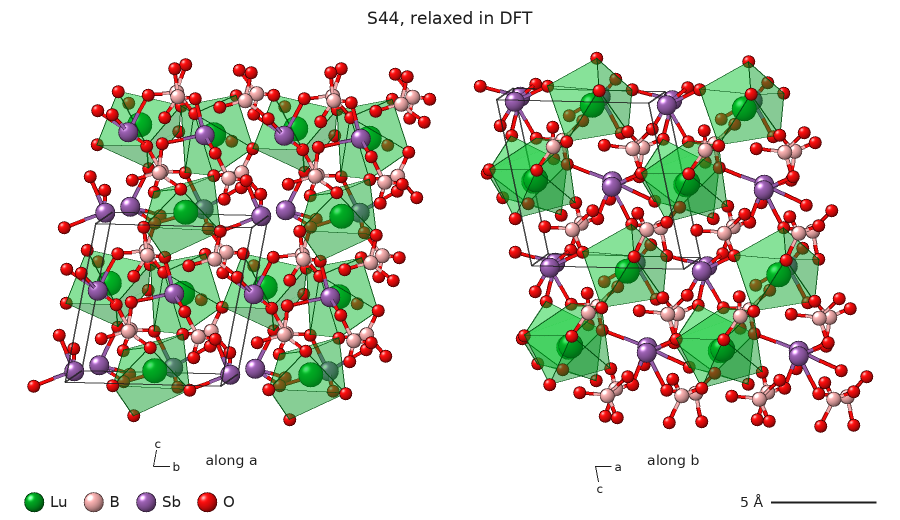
S44, relaxed in DFT, seen along a (left) and along b (right), with its conventional cell outlined. Polyhedra are drawn round Lu.

Volume 11.87 Å³/atom. Energy +3.2 meV/atom above DFT's lowest, where the learned potential had +11.1 above its own lowest of these.
On the final k-mesh, 3×3×3, the largest force is 0.022 eV/Å.
The gap is 3.57 eV, and the smallest direct one 3.64 eV.
The valence top lies at k = (0.333, 0.000, 0.000) in the calculated cell's axes, and is 65% O p, 19% Sb s and 10% Sb p. Its inverse masses along x, y and z are 0.28, 0.72 and 0.27 per electron mass.
The conduction bottom lies at k = (0.000, 0.000, 0.000) in the calculated cell's axes, and is 50% Sb p, 27% O p, 10% O s and 5% Sb d. Its inverse masses along x, y and z are 0.32, 0.48 and 0.69 per electron mass.
The relaxation and the bands in r²SCAN+rVV10 took 16158 s on 16 CPU cores (AMD EPYC).
In our DFT code, on that code's own k-mesh, r²SCAN without rVV10 gives a gap of 3.62 eV and the hybrid with 24.8% exact exchange 5.34 eV. That share is 1/ε∞, with ε∞ = 4.03 from r²SCAN's linear response for F1-1, since this one's own ε∞ wasn't calculated. Adding the shift gives 5.29 eV.
The density of states per eV and atom, smeared by 0.1 eV, against the energy in eV from the valence top. An orbital's share counts only what lies in the atoms' spheres. Energies with no states are left out. Columns: total, B s, B p, O p, Sb p, Lu d, Lu f.
-7.6: 0.16 0.02 0.01 0.09 0.01 0.00 0.00
-7.4: 0.38 0.05 0.01 0.20 0.02 0.00 0.00
-7.2: 0.27 0.03 0.01 0.14 0.01 0.00 0.00
-7.0: 0.35 0.04 0.01 0.18 0.02 0.00 0.00
-6.8: 0.38 0.04 0.02 0.19 0.02 0.00 0.00
-6.6: 0.41 0.02 0.03 0.21 0.02 0.00 0.00
-6.4: 0.50 0.02 0.05 0.26 0.02 0.01 0.00
-6.2: 0.58 0.02 0.06 0.31 0.02 0.01 0.00
-6.0: 0.61 0.02 0.07 0.33 0.02 0.01 0.00
-5.8: 0.57 0.02 0.06 0.31 0.02 0.01 0.00
-5.6: 0.54 0.01 0.06 0.29 0.01 0.01 0.00
-5.4: 0.49 0.01 0.06 0.27 0.01 0.01 0.00
-5.2: 0.49 0.01 0.06 0.27 0.01 0.01 0.01
-5.0: 0.49 0.00 0.06 0.27 0.01 0.01 0.01
-4.8: 0.46 0.00 0.05 0.26 0.01 0.01 0.01
-4.6: 0.47 0.00 0.04 0.26 0.01 0.01 0.01
-4.4: 0.47 0.00 0.04 0.26 0.01 0.01 0.01
-4.2: 0.36 0.00 0.03 0.20 0.01 0.00 0.01
-4.0: 0.36 0.00 0.02 0.21 0.02 0.01 0.01
-3.8: 0.41 0.00 0.02 0.24 0.02 0.01 0.01
-3.6: 0.52 0.00 0.02 0.31 0.02 0.01 0.03
-3.4: 0.62 0.00 0.02 0.37 0.02 0.01 0.05
-3.2: 0.68 0.00 0.02 0.39 0.02 0.01 0.09
-3.0: 0.90 0.00 0.01 0.44 0.01 0.01 0.24
-2.8: 1.48 0.00 0.01 0.49 0.01 0.01 0.77
-2.6: 2.48 0.00 0.01 0.40 0.01 0.01 1.88
-2.4: 1.97 0.00 0.01 0.42 0.01 0.01 1.34
-2.2: 1.02 0.00 0.01 0.44 0.01 0.01 0.39
-2.0: 0.82 0.00 0.01 0.46 0.01 0.01 0.16
-1.8: 0.70 0.00 0.01 0.43 0.01 0.01 0.10
-1.6: 0.52 0.00 0.00 0.34 0.01 0.01 0.04
-1.4: 0.61 0.00 0.00 0.41 0.01 0.01 0.04
-1.2: 0.61 0.00 0.00 0.41 0.01 0.01 0.04
-1.0: 0.39 0.00 0.00 0.26 0.01 0.00 0.02
-0.8: 0.32 0.00 0.00 0.18 0.02 0.00 0.01
-0.6: 0.32 0.00 0.00 0.18 0.02 0.00 0.01
-0.4: 0.21 0.00 0.00 0.11 0.02 0.00 0.00
-0.2: 0.22 0.00 0.00 0.11 0.02 0.00 0.00
0.0: 0.11 0.00 0.00 0.06 0.01 0.00 0.00
3.6: 0.06 0.00 0.00 0.01 0.02 0.00 0.00
3.8: 0.13 0.00 0.00 0.02 0.04 0.00 0.00
4.0: 0.09 0.00 0.00 0.01 0.03 0.00 0.00
4.2: 0.18 0.00 0.00 0.02 0.06 0.00 0.00
4.4: 0.21 0.00 0.00 0.03 0.07 0.00 0.00
4.6: 0.17 0.00 0.00 0.02 0.06 0.01 0.00
4.8: 0.27 0.00 0.01 0.04 0.09 0.01 0.00
5.0: 0.24 0.00 0.01 0.03 0.08 0.01 0.00
5.2: 0.30 0.00 0.01 0.04 0.10 0.01 0.00
5.4: 0.32 0.00 0.01 0.05 0.10 0.02 0.00
5.6: 0.35 0.00 0.02 0.05 0.10 0.03 0.00
5.8: 0.40 0.00 0.02 0.06 0.11 0.04 0.00
6.0: 0.44 0.00 0.02 0.07 0.09 0.07 0.00
6.2: 0.39 0.00 0.02 0.06 0.06 0.09 0.00
6.4: 0.42 0.00 0.02 0.06 0.06 0.12 0.00
6.6: 0.48 0.00 0.02 0.06 0.06 0.17 0.00
6.8: 0.46 0.00 0.02 0.05 0.04 0.19 0.00
7.0: 0.32 0.00 0.02 0.04 0.04 0.13 0.00
7.2: 0.27 0.00 0.04 0.04 0.02 0.08 0.00
7.4: 0.38 0.00 0.06 0.06 0.02 0.11 0.00
7.6: 0.38 0.00 0.06 0.06 0.02 0.10 0.00
7.8: 0.35 0.00 0.06 0.06 0.02 0.07 0.00
8.0: 0.41 0.00 0.07 0.07 0.02 0.09 0.00
8.2: 0.34 0.00 0.05 0.06 0.02 0.08 0.00
8.4: 0.30 0.00 0.04 0.05 0.02 0.08 0.00
8.6: 0.32 0.00 0.04 0.05 0.02 0.08 0.00
8.8: 0.27 0.00 0.03 0.04 0.01 0.08 0.00
9.0: 0.25 0.00 0.02 0.03 0.01 0.08 0.00
9.2: 0.18 0.00 0.01 0.02 0.01 0.06 0.00
9.4: 0.25 0.00 0.01 0.03 0.02 0.06 0.00
9.6: 0.24 0.00 0.01 0.03 0.02 0.07 0.00
9.8: 0.28 0.00 0.01 0.04 0.02 0.07 0.00
10.0: 0.31 0.00 0.01 0.04 0.02 0.08 0.00
10.2: 0.37 0.00 0.01 0.05 0.02 0.10 0.00
10.4: 0.39 0.00 0.01 0.05 0.02 0.11 0.00

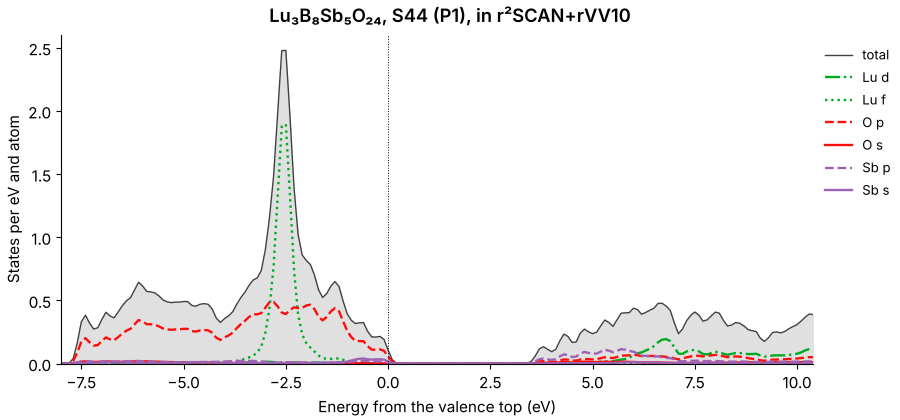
Density of states of S44, smeared by 0.1 eV. The gap on the k-mesh is 3.57 eV. The valence top has most weight on O p, and the conduction bottom on Sb p. No bands along a path were calculated for this cell of 40 atoms.

S521, an ordered state, has 40 atoms in the cell that was calculated.
Relaxed:
P1; a 7.577, b 8.241, c 9.157, α 68.1, β 87.7, γ 63.0
Lu 0.404 0.682 0.670
Lu 0.711 0.607 0.331
Lu 0.647 0.218 0.658
B 0.416 0.952 0.088
B 0.014 0.783 0.890
B 0.977 0.467 0.061
B 0.856 0.293 0.920
B 0.828 0.970 0.052
B 0.513 0.739 0.929
B 0.528 0.406 0.092
B 0.397 0.281 0.933
Sb 0.916 0.133 0.349
Sb 0.141 0.199 0.635
Sb 0.899 0.700 0.629
Sb 0.459 0.064 0.374
Sb 0.234 0.575 0.383
O 0.393 0.926 0.240
O 0.515 0.560 0.954
O 0.127 0.821 0.782
O 0.866 0.124 0.044
O 0.128 0.736 0.515
O 0.243 0.026 0.502
O 0.947 0.416 0.215
O 0.364 0.122 0.956
O 0.767 0.363 0.770
O 0.506 0.773 0.068
O 0.871 0.268 0.502
O 0.992 0.517 0.491
O 0.790 0.860 0.183
O 0.943 0.389 0.962
O 0.508 0.850 0.781
O 0.451 0.293 0.070
O 0.633 0.769 0.504
O 0.758 0.007 0.525
O 0.613 0.365 0.237
O 0.838 0.948 0.903
O 0.398 0.391 0.784
O 0.052 0.598 0.997
O 0.360 0.275 0.533
O 0.494 0.533 0.484
Lu has 7 to 9 O at 2.23–2.67 Å; B has 3 O at 1.31–1.45 Å; Sb has 3 or 4 O at 2.01–2.32 Å.
By those neighbours, the Lu polyhedra share edges and faces with one another and form isolated groups; the B polyhedra share corners with one another and form chains; the Sb polyhedra share corners and edges with one another and form sheets. All the bonds between cations and anions together form a three-dimensional network.
Volume 11.67 Å³/atom. Energy +23.4 meV/atom above DFT's lowest, where the learned potential had +31.2 above its own lowest of these.
On the final k-mesh, 4×4×3, the largest force is 0.023 eV/Å.
The gap is 3.94 eV, and the smallest direct one 3.99 eV.
The valence top lies at k = (0.500, 0.000, 0.000) in the calculated cell's axes, and is 62% O p, 20% Sb s and 13% Sb p. Its inverse masses along x, y and z are 0.28, 0.34 and 0.25 per electron mass.
The conduction bottom lies at k = (0.000, 0.500, 0.333) in the calculated cell's axes, and is 46% Sb p, 23% O p, 10% Lu d, 10% O s and 5% Sb d. Its inverse masses along x, y and z are 0.73, 0.26 and 0.07 per electron mass.
The relaxation and the bands in r²SCAN+rVV10 took 19913 s on 16 CPU cores (AMD EPYC).
In our DFT code, on that code's own k-mesh, r²SCAN without rVV10 gives a gap of 4.00 eV and the hybrid with 24.8% exact exchange 5.76 eV. That share is 1/ε∞, with ε∞ = 4.03 from r²SCAN's linear response for F1-1, since this one's own ε∞ wasn't calculated. Adding the shift gives 5.70 eV.

S56, an ordered state, has 40 atoms in the cell that was calculated.
Its relaxation, from the learned potential's structure, with the volume in Å³/atom, the pressure in GPa, the largest force in eV/Å and the energy in meV/atom above the last step's:
11.765 +1.41 0.501 +1.33
12.002 -0.13 0.483 +2.01
11.815 +0.27 0.116 +0.03
11.867 -0.53 0.097 +0.07
11.830 +0.15 0.021 -0.03
11.846 -0.23 0.020 -0.02
11.838 -0.79 0.009 -0.03
11.662 +1.09 0.260 +1.60
11.799 -1.59 0.080 -0.01
11.450 +2.06 0.478 +5.07
11.693 +2.85 0.127 +0.44
11.830 -0.74 0.013 -0.04
11.594 +2.09 0.091 +1.02
11.768 +0.12 0.024 0.00
Relaxed:
P1; a 6.598, b 9.317, c 9.323, α 62.5, β 70.1, γ 72.3
Lu 0.894 0.069 0.960
Lu 0.888 0.576 0.460
Lu 0.354 0.857 0.241
B 0.359 0.698 0.613
B 0.871 0.938 0.361
B 0.877 0.707 0.136
B 0.379 0.953 0.869
B 0.868 0.208 0.627
B 0.385 0.469 0.381
B 0.379 0.187 0.127
B 0.867 0.434 0.862
Sb 0.376 0.342 0.742
Sb 0.344 0.075 0.516
Sb 0.889 0.297 0.225
Sb 0.357 0.579 0.025
Sb 0.870 0.799 0.744
O 0.256 0.098 0.875
O 0.910 0.822 0.976
O 0.428 0.328 0.521
O 0.682 0.196 0.757
O 0.449 0.928 0.722
O 0.038 0.079 0.678
O 0.253 0.607 0.395
O 0.361 0.857 0.490
O 0.872 0.289 0.007
O 0.691 0.705 0.258
O 0.986 0.924 0.214
O 0.054 0.585 0.189
O 0.779 0.578 0.888
O 0.379 0.349 0.034
O 0.862 0.798 0.507
O 0.172 0.664 0.735
O 0.942 0.421 0.715
O 0.533 0.574 0.611
O 0.768 0.088 0.373
O 0.895 0.329 0.475
O 0.428 0.825 0.009
O 0.185 0.131 0.233
O 0.476 0.451 0.232
O 0.552 0.064 0.116
Lu has 7 O at 2.19–2.44 Å; B has 3 O at 1.33–1.40 Å; Sb has 3 or 4 O at 1.99–2.40 Å (uncounted ones from 2.50).
By those neighbours, the Lu polyhedra share corners with one another and form chains; no two B share an anion; no two Sb share an anion. All the bonds between cations and anions together form a three-dimensional network.

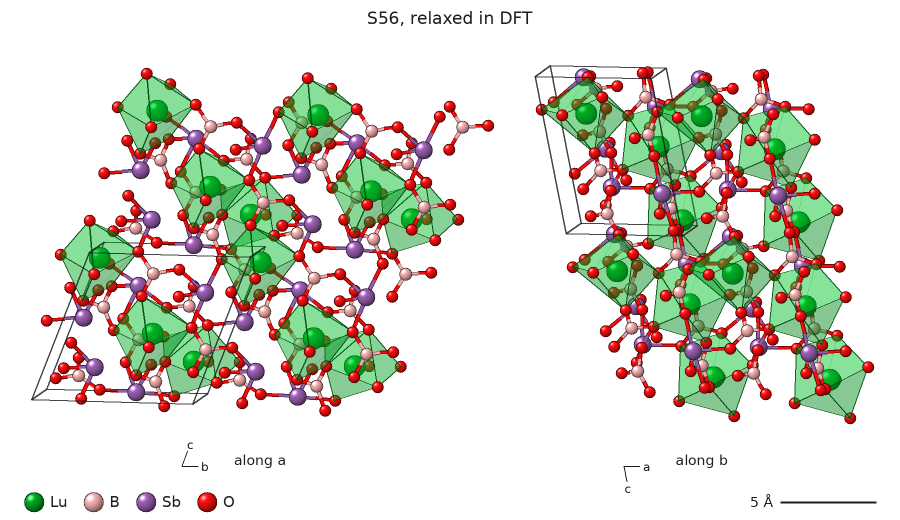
S56, relaxed in DFT, seen along a (left) and along b (right), with its conventional cell outlined. Polyhedra are drawn round Lu.

Volume 11.77 Å³/atom. Energy +3.0 meV/atom above DFT's lowest, where the learned potential had +12.4 above its own lowest of these.
On the final k-mesh, 4×3×3, the largest force is 0.022 eV/Å.
The gap is 4.09 eV, and the smallest direct one 4.17 eV.
The valence top lies at k = (0.000, 0.000, 0.333) in the calculated cell's axes, and is 64% O p, 20% Sb s and 10% Sb p. Its inverse masses along x, y and z are 0.43, 0.76 and 0.03 per electron mass.
The conduction bottom lies at k = (0.500, 0.333, 0.333) in the calculated cell's axes, and is 48% Sb p, 24% O p, 11% O s, 4% Sb d and 4% Lu d. Its inverse masses along x, y and z are 0.50, 0.13 and 0.49 per electron mass.
The relaxation and the bands in r²SCAN+rVV10 took 23270 s on 16 CPU cores (Intel(R) Xeon(R) Processor).
In our DFT code, on that code's own k-mesh, r²SCAN without rVV10 gives a gap of 4.16 eV and the hybrid with 24.8% exact exchange 5.93 eV. That share is 1/ε∞, with ε∞ = 4.03 from r²SCAN's linear response for F1-1, since this one's own ε∞ wasn't calculated. Adding the shift gives 5.86 eV.
The density of states per eV and atom, smeared by 0.1 eV, against the energy in eV from the valence top. An orbital's share counts only what lies in the atoms' spheres. Energies with no states are left out. Columns: total, B s, B p, O p, Sb s, Sb p, Lu d, Lu f.
-7.6: 0.07 0.01 0.00 0.04 0.00 0.00 0.00 0.00
-7.4: 0.35 0.05 0.01 0.18 0.00 0.02 0.00 0.00
-7.2: 0.44 0.06 0.01 0.23 0.00 0.02 0.00 0.00
-7.0: 0.44 0.05 0.02 0.23 0.01 0.02 0.00 0.00
-6.8: 0.32 0.03 0.02 0.17 0.01 0.02 0.00 0.00
-6.6: 0.39 0.02 0.04 0.20 0.01 0.02 0.00 0.00
-6.4: 0.42 0.01 0.04 0.22 0.00 0.02 0.00 0.00
-6.2: 0.46 0.01 0.05 0.25 0.00 0.02 0.01 0.00
-6.0: 0.55 0.01 0.06 0.30 0.01 0.02 0.01 0.00
-5.8: 0.62 0.02 0.07 0.34 0.01 0.02 0.01 0.00
-5.6: 0.57 0.01 0.07 0.31 0.01 0.01 0.01 0.00
-5.4: 0.55 0.01 0.07 0.31 0.01 0.01 0.01 0.00
-5.2: 0.45 0.01 0.05 0.25 0.01 0.01 0.01 0.00
-5.0: 0.44 0.01 0.05 0.24 0.01 0.01 0.01 0.01
-4.8: 0.45 0.01 0.05 0.25 0.01 0.01 0.01 0.01
-4.6: 0.50 0.00 0.05 0.28 0.01 0.01 0.01 0.01
-4.4: 0.49 0.00 0.04 0.27 0.01 0.01 0.01 0.01
-4.2: 0.35 0.00 0.03 0.20 0.01 0.01 0.01 0.01
-4.0: 0.30 0.00 0.02 0.17 0.01 0.01 0.00 0.01
-3.8: 0.44 0.00 0.02 0.25 0.00 0.02 0.01 0.02
-3.6: 0.52 0.00 0.02 0.30 0.00 0.02 0.01 0.03
-3.4: 0.56 0.00 0.01 0.32 0.00 0.02 0.01 0.06
-3.2: 0.77 0.00 0.01 0.41 0.00 0.02 0.01 0.15
-3.0: 1.07 0.00 0.01 0.45 0.00 0.01 0.01 0.39
-2.8: 1.92 0.00 0.01 0.47 0.00 0.01 0.01 1.23
-2.6: 2.05 0.00 0.01 0.45 0.00 0.01 0.01 1.38
-2.4: 1.67 0.00 0.01 0.45 0.00 0.01 0.01 1.00
-2.2: 1.16 0.00 0.01 0.48 0.01 0.01 0.01 0.46
-2.0: 0.87 0.00 0.01 0.48 0.00 0.01 0.01 0.19
-1.8: 0.78 0.00 0.01 0.48 0.00 0.01 0.01 0.11
-1.6: 0.66 0.00 0.01 0.43 0.00 0.01 0.01 0.07
-1.4: 0.63 0.00 0.00 0.43 0.01 0.01 0.01 0.04
-1.2: 0.57 0.00 0.00 0.39 0.01 0.01 0.01 0.03
-1.0: 0.27 0.00 0.00 0.18 0.02 0.01 0.00 0.01
-0.8: 0.13 0.00 0.00 0.07 0.02 0.01 0.00 0.00
-0.6: 0.21 0.00 0.00 0.11 0.03 0.02 0.00 0.00
-0.4: 0.40 0.00 0.01 0.21 0.06 0.03 0.01 0.01
-0.2: 0.26 0.00 0.00 0.13 0.04 0.02 0.00 0.00
0.0: 0.11 0.00 0.00 0.06 0.02 0.01 0.00 0.00
4.0: 0.04 0.00 0.00 0.01 0.00 0.01 0.00 0.00
4.2: 0.27 0.00 0.01 0.04 0.00 0.09 0.01 0.00
4.4: 0.27 0.00 0.01 0.04 0.00 0.09 0.01 0.00
4.6: 0.28 0.00 0.01 0.04 0.00 0.09 0.01 0.00
4.8: 0.25 0.00 0.01 0.04 0.00 0.08 0.01 0.00
5.0: 0.27 0.00 0.01 0.04 0.00 0.08 0.01 0.00
5.2: 0.33 0.00 0.02 0.05 0.00 0.10 0.02 0.00
5.4: 0.35 0.00 0.02 0.05 0.01 0.10 0.03 0.00
5.6: 0.38 0.00 0.02 0.06 0.01 0.11 0.04 0.00
5.8: 0.34 0.00 0.02 0.05 0.01 0.08 0.05 0.00
6.0: 0.43 0.00 0.02 0.07 0.01 0.08 0.10 0.00
6.2: 0.42 0.00 0.02 0.07 0.01 0.08 0.08 0.00
6.4: 0.39 0.00 0.02 0.06 0.01 0.08 0.08 0.00
6.6: 0.42 0.00 0.02 0.06 0.01 0.07 0.12 0.00
6.8: 0.44 0.00 0.02 0.06 0.01 0.05 0.16 0.00
7.0: 0.30 0.00 0.02 0.04 0.00 0.03 0.11 0.00
7.2: 0.28 0.00 0.03 0.04 0.00 0.02 0.09 0.00
7.4: 0.41 0.00 0.06 0.06 0.00 0.02 0.12 0.00
7.6: 0.29 0.00 0.05 0.04 0.00 0.02 0.07 0.00
7.8: 0.32 0.00 0.06 0.05 0.00 0.02 0.07 0.00
8.0: 0.40 0.00 0.07 0.06 0.00 0.02 0.10 0.00
8.2: 0.37 0.00 0.05 0.06 0.00 0.02 0.10 0.00
8.4: 0.35 0.00 0.04 0.06 0.00 0.02 0.09 0.00
8.6: 0.33 0.00 0.04 0.05 0.00 0.02 0.09 0.00
8.8: 0.33 0.00 0.03 0.05 0.00 0.02 0.10 0.00
9.0: 0.21 0.00 0.01 0.03 0.00 0.01 0.06 0.00
9.2: 0.19 0.00 0.01 0.03 0.00 0.01 0.06 0.00
9.4: 0.24 0.00 0.01 0.03 0.00 0.01 0.08 0.00
9.6: 0.22 0.00 0.01 0.03 0.00 0.01 0.07 0.00
9.8: 0.27 0.00 0.01 0.04 0.00 0.01 0.08 0.00
10.0: 0.33 0.00 0.01 0.04 0.00 0.02 0.08 0.00
10.2: 0.32 0.00 0.01 0.04 0.00 0.01 0.09 0.00
10.4: 0.34 0.00 0.01 0.04 0.00 0.01 0.10 0.00

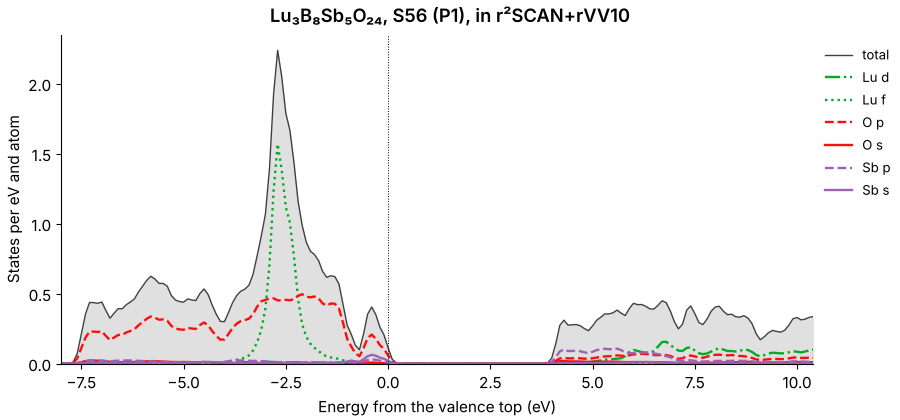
Density of states of S56, smeared by 0.1 eV. The gap on the k-mesh is 4.09 eV. The valence top has most weight on O p, and the conduction bottom on Sb p. No bands along a path were calculated for this cell of 40 atoms.

S75, an ordered state, has 40 atoms in the cell that was calculated.
Its relaxation, from the learned potential's structure, with the volume in Å³/atom, the pressure in GPa, the largest force in eV/Å and the energy in meV/atom above the last step's:
11.765 +1.34 0.490 +1.24
12.002 -0.56 0.486 +1.86
11.836 -0.16 0.078 -0.01
11.849 -0.26 0.035 -0.03
11.849 -0.72 0.036 -0.04
11.613 +1.90 0.079 +0.85
11.783 -0.55 0.014 -0.05
11.581 -1.23 0.037 +1.12
11.289 +1.45 0.112 +6.45
11.446 +2.73 0.038 +3.02
11.783 -0.07 0.015 -0.04
11.548 +2.29 0.098 +1.56
11.762 +0.10 0.011 0.00
The relaxation didn't finish. Its last structure:
P1; a 8.030, b 8.216, c 8.318, α 68.7, β 72.5, γ 70.0
Lu 0.016 0.037 0.968
Lu 0.026 0.969 0.486
Lu 0.506 0.032 0.481
B 0.362 0.771 0.867
B 0.655 0.217 0.641
B 0.132 0.234 0.633
B 0.874 0.758 0.866
B 0.865 0.769 0.365
B 0.137 0.246 0.129
B 0.643 0.222 0.141
B 0.367 0.751 0.382
Sb 0.751 0.462 0.268
Sb 0.729 0.532 0.742
Sb 0.242 0.477 0.760
Sb 0.232 0.541 0.243
Sb 0.524 0.985 0.999
O 0.220 0.768 0.015
O 0.026 0.232 0.291
O 0.676 0.384 0.531
O 0.387 0.933 0.762
O 0.962 0.604 0.331
O 0.726 0.062 0.592
O 0.268 0.270 0.494
O 0.526 0.681 0.286
O 0.744 0.674 0.889
O 0.035 0.113 0.669
O 0.605 0.287 0.283
O 0.838 0.881 0.953
O 0.720 0.764 0.508
O 0.542 0.220 0.805
O 0.154 0.418 0.022
O 0.908 0.928 0.274
O 0.462 0.604 0.840
O 0.221 0.097 0.071
O 0.773 0.260 0.000
O 0.035 0.723 0.743
O 0.213 0.697 0.398
O 0.538 0.106 0.171
O 0.091 0.316 0.769
O 0.332 0.886 0.455
Lu has 7 O at 2.18–2.45 Å; B has 3 O at 1.34–1.42 Å; Sb has 3 or 4 O at 2.01–2.37 Å (uncounted ones from 2.44).
By those neighbours, the Lu polyhedra share corners with one another and form sheets; no two B share an anion; no two Sb share an anion. All the bonds between cations and anions together form a three-dimensional network.

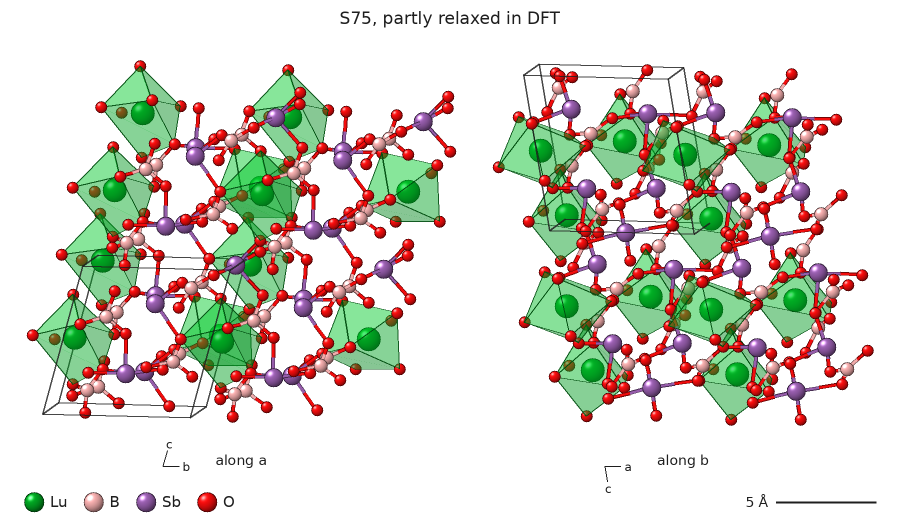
S75, partly relaxed in DFT, seen along a (left) and along b (right), with its conventional cell outlined. Polyhedra are drawn round Lu.

Volume 11.76 Å³/atom. Energy +4.2 meV/atom above DFT's lowest, where the learned potential had +13.7 above its own lowest of these.
On the final k-mesh, 3×3×3, the largest force is 0.016 eV/Å.
The gap is 4.05 eV, and the smallest direct one 4.07 eV.
The valence top lies at k = (0.333, 0.333, 0.000) in the calculated cell's axes, and is 63% O p, 20% Sb s and 10% Sb p. Its inverse masses along x, y and z are 0.13, 0.20 and 0.21 per electron mass.
The conduction bottom lies at k = (0.000, 0.333, 0.000) in the calculated cell's axes, and is 50% Sb p, 23% O p, 10% O s, 4% Sb d and 3% B p. Its inverse masses along x, y and z are 0.59, 0.19 and 0.61 per electron mass.
The relaxation and the bands in r²SCAN+rVV10 took 7643 s on 16 CPU cores (Intel(R) Xeon(R) Processor), not counting earlier runs of it.
In our DFT code, on that code's own k-mesh, r²SCAN without rVV10 gives a gap of 4.10 eV and the hybrid with 24.8% exact exchange 5.87 eV. That share is 1/ε∞, with ε∞ = 4.03 from r²SCAN's linear response for F1-1, since this one's own ε∞ wasn't calculated. Adding the shift gives 5.82 eV.
The density of states per eV and atom, smeared by 0.1 eV, against the energy in eV from the valence top. An orbital's share counts only what lies in the atoms' spheres. Energies with no states are left out. Columns: total, B s, B p, O p, Sb s, Sb p, Lu d, Lu f.
-7.6: 0.06 0.01 0.00 0.03 0.00 0.00 0.00 0.00
-7.4: 0.36 0.06 0.01 0.19 0.00 0.02 0.00 0.00
-7.2: 0.55 0.08 0.02 0.29 0.00 0.03 0.00 0.00
-7.0: 0.37 0.04 0.02 0.19 0.01 0.02 0.00 0.00
-6.8: 0.35 0.03 0.02 0.18 0.01 0.02 0.00 0.00
-6.6: 0.36 0.02 0.03 0.19 0.01 0.02 0.00 0.00
-6.4: 0.40 0.01 0.04 0.21 0.00 0.02 0.00 0.00
-6.2: 0.48 0.01 0.05 0.26 0.00 0.02 0.01 0.00
-6.0: 0.55 0.01 0.06 0.29 0.01 0.02 0.01 0.00
-5.8: 0.62 0.01 0.07 0.34 0.01 0.02 0.01 0.00
-5.6: 0.62 0.01 0.07 0.34 0.01 0.01 0.01 0.00
-5.4: 0.54 0.01 0.07 0.30 0.01 0.01 0.01 0.00
-5.2: 0.45 0.01 0.05 0.25 0.01 0.01 0.01 0.00
-5.0: 0.45 0.01 0.05 0.25 0.01 0.01 0.01 0.01
-4.8: 0.45 0.00 0.04 0.25 0.01 0.01 0.01 0.01
-4.6: 0.52 0.01 0.05 0.29 0.01 0.01 0.01 0.01
-4.4: 0.44 0.00 0.04 0.25 0.01 0.01 0.01 0.01
-4.2: 0.34 0.00 0.03 0.19 0.01 0.01 0.01 0.01
-4.0: 0.31 0.00 0.02 0.18 0.00 0.01 0.00 0.01
-3.8: 0.45 0.00 0.02 0.26 0.00 0.02 0.01 0.02
-3.6: 0.50 0.00 0.02 0.29 0.00 0.02 0.01 0.04
-3.4: 0.62 0.00 0.02 0.35 0.00 0.02 0.01 0.07
-3.2: 0.82 0.00 0.02 0.41 0.00 0.02 0.01 0.20
-3.0: 1.24 0.00 0.01 0.45 0.00 0.01 0.01 0.57
-2.8: 1.98 0.00 0.01 0.48 0.00 0.01 0.01 1.27
-2.6: 2.26 0.00 0.01 0.43 0.00 0.01 0.01 1.62
-2.4: 1.45 0.00 0.01 0.46 0.00 0.01 0.01 0.78
-2.2: 1.00 0.00 0.01 0.51 0.01 0.01 0.01 0.28
-2.0: 0.86 0.00 0.01 0.51 0.00 0.01 0.01 0.15
-1.8: 0.72 0.00 0.01 0.45 0.00 0.01 0.01 0.09
-1.6: 0.61 0.00 0.00 0.41 0.00 0.01 0.01 0.05
-1.4: 0.64 0.00 0.00 0.44 0.01 0.01 0.01 0.04
-1.2: 0.55 0.00 0.00 0.38 0.01 0.01 0.01 0.03
-1.0: 0.18 0.00 0.00 0.11 0.01 0.01 0.00 0.01
-0.8: 0.17 0.00 0.00 0.09 0.02 0.01 0.00 0.00
-0.6: 0.25 0.00 0.00 0.13 0.04 0.02 0.00 0.00
-0.4: 0.36 0.00 0.01 0.19 0.06 0.03 0.00 0.00
-0.2: 0.21 0.00 0.00 0.11 0.03 0.02 0.00 0.00
0.0: 0.16 0.00 0.00 0.08 0.03 0.01 0.00 0.00
0.2: 0.01 0.00 0.00 0.00 0.00 0.00 0.00 0.00
4.0: 0.05 0.00 0.00 0.01 0.00 0.02 0.00 0.00
4.2: 0.26 0.00 0.01 0.04 0.00 0.08 0.01 0.00
4.4: 0.28 0.00 0.01 0.04 0.00 0.09 0.01 0.00
4.6: 0.27 0.00 0.01 0.04 0.00 0.09 0.01 0.00
4.8: 0.26 0.00 0.01 0.04 0.00 0.08 0.01 0.00
5.0: 0.28 0.00 0.01 0.04 0.00 0.09 0.02 0.00
5.2: 0.31 0.00 0.02 0.04 0.00 0.09 0.02 0.00
5.4: 0.36 0.00 0.02 0.05 0.01 0.10 0.03 0.00
5.6: 0.34 0.00 0.02 0.05 0.01 0.09 0.04 0.00
5.8: 0.46 0.00 0.02 0.07 0.01 0.10 0.08 0.00
6.0: 0.39 0.00 0.02 0.06 0.01 0.08 0.08 0.00
6.2: 0.43 0.00 0.02 0.07 0.01 0.09 0.08 0.00
6.4: 0.36 0.00 0.02 0.06 0.01 0.07 0.07 0.00
6.6: 0.44 0.00 0.02 0.06 0.01 0.06 0.14 0.00
6.8: 0.44 0.00 0.02 0.07 0.01 0.06 0.15 0.00
7.0: 0.31 0.00 0.02 0.04 0.00 0.03 0.12 0.00
7.2: 0.25 0.00 0.03 0.03 0.00 0.02 0.08 0.00
7.4: 0.39 0.00 0.06 0.05 0.00 0.02 0.11 0.00
7.6: 0.35 0.00 0.05 0.05 0.00 0.02 0.10 0.00
7.8: 0.34 0.00 0.06 0.06 0.00 0.02 0.07 0.00
8.0: 0.38 0.00 0.06 0.06 0.00 0.02 0.09 0.00
8.2: 0.37 0.00 0.05 0.06 0.00 0.02 0.10 0.00
8.4: 0.38 0.00 0.04 0.06 0.00 0.02 0.11 0.00
8.6: 0.34 0.00 0.04 0.06 0.00 0.02 0.10 0.00
8.8: 0.29 0.00 0.03 0.05 0.00 0.02 0.08 0.00
9.0: 0.20 0.00 0.01 0.03 0.00 0.01 0.06 0.00
9.2: 0.22 0.00 0.01 0.03 0.00 0.01 0.07 0.00
9.4: 0.22 0.00 0.01 0.03 0.00 0.01 0.06 0.00
9.6: 0.30 0.00 0.01 0.04 0.00 0.01 0.10 0.00
9.8: 0.26 0.00 0.01 0.04 0.00 0.01 0.08 0.00
10.0: 0.28 0.00 0.01 0.04 0.00 0.01 0.07 0.00
10.2: 0.33 0.00 0.01 0.04 0.00 0.01 0.09 0.00
10.4: 0.37 0.00 0.01 0.05 0.00 0.01 0.12 0.00

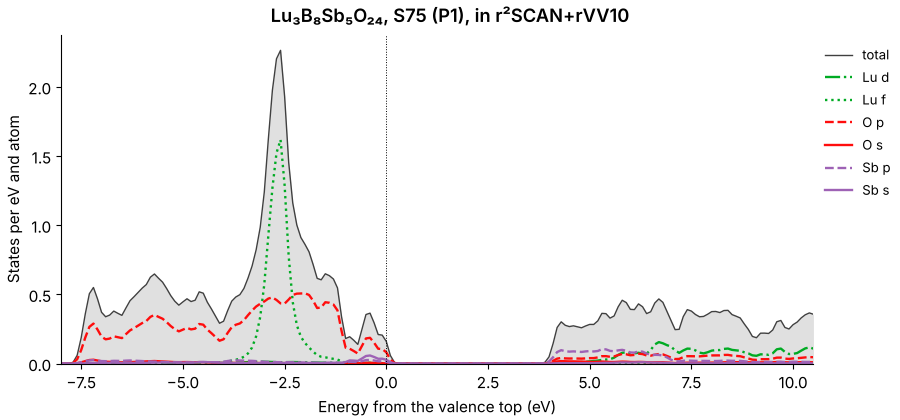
Density of states of S75, smeared by 0.1 eV. The gap on the k-mesh is 4.05 eV. The valence top has most weight on O p, and the conduction bottom on Sb p. No bands along a path were calculated for this cell of 40 atoms.

S91, an ordered state, has 40 atoms in the cell that was calculated.
Relaxed:
P1; a 8.057, b 8.255, c 8.567, α 68.7, β 71.6, γ 70.7
Lu 0.174 0.579 0.632
Lu 0.967 0.079 0.399
Lu 0.676 0.566 0.673
B 0.821 0.816 0.311
B 0.021 0.315 0.542
B 0.302 0.792 0.776
B 0.569 0.290 0.050
B 0.273 0.794 0.284
B 0.568 0.305 0.541
B 0.807 0.801 0.802
B 0.038 0.322 0.042
Sb 0.400 0.085 0.970
Sb 0.664 0.564 0.150
Sb 0.939 0.053 0.891
Sb 0.154 0.544 0.180
Sb 0.469 0.051 0.471
O 0.974 0.449 0.611
O 0.659 0.815 0.437
O 0.915 0.811 0.645
O 0.407 0.914 0.723
O 0.997 0.142 0.631
O 0.151 0.160 0.114
O 0.521 0.405 0.149
O 0.131 0.822 0.876
O 0.373 0.841 0.118
O 0.902 0.950 0.257
O 0.500 0.138 0.127
O 0.660 0.137 0.504
O 0.673 0.412 0.519
O 0.218 0.634 0.336
O 0.374 0.638 0.729
O 0.767 0.922 0.896
O 0.386 0.339 0.583
O 0.667 0.320 0.887
O 0.089 0.437 0.895
O 0.720 0.659 0.884
O 0.893 0.668 0.248
O 0.231 0.871 0.410
O 0.873 0.345 0.160
O 0.100 0.323 0.372
Lu has 6 to 8 O at 2.13–2.55 Å; B has 3 O at 1.32–1.44 Å; Sb has 3 O at 2.00–2.09 Å.
By those neighbours, the Lu polyhedra share corners and edges with one another and form chains; no two B share an anion; no two Sb share an anion. All the bonds between cations and anions together form a three-dimensional network.
Volume 12.20 Å³/atom. Energy +9.1 meV/atom above DFT's lowest, where the learned potential had +14.8 above its own lowest of these.
On the final k-mesh, 3×3×3, the largest force is 0.034 eV/Å.
The gap is 3.97 eV, and the smallest direct one 3.98 eV.
The valence top lies at k = (0.000, 0.333, 0.000) in the calculated cell's axes, and is 67% O p, 16% Sb s and 12% Sb p. Its inverse masses along x, y and z are 0.23, 0.02 and 0.57 per electron mass.
The conduction bottom lies at k = (0.000, 0.333, 0.333) in the calculated cell's axes, and is 47% Sb p, 26% O p, 9% O s, 6% Sb d and 4% Lu d. Its inverse masses along x, y and z are 0.68, 0.15 and 0.05 per electron mass.
The relaxation and the bands in r²SCAN+rVV10 took 10592 s on 16 CPU cores (Intel(R) Xeon(R) Processor).
In our DFT code, on that code's own k-mesh, r²SCAN without rVV10 gives a gap of 4.01 eV and the hybrid with 24.8% exact exchange 5.80 eV. That share is 1/ε∞, with ε∞ = 4.03 from r²SCAN's linear response for F1-1, since this one's own ε∞ wasn't calculated. Adding the shift gives 5.76 eV.
